# The electronic structure of Sn2B2OF8, state by state

The nominal charges in Sn2B2OF8 are Sn +2, B +3, O -2 and F -1. A search with a learned interatomic potential found its low states, of which a few were chosen to stand for the rest. The states were relaxed in DFT (VASP 6.6.1, r²SCAN+rVV10, PAW, a cutoff of 600 eV, no spin-orbit coupling and no U), keeping their symmetry. They were picked by the potential's energies, as the lowest states of the close polymorphs and of some unlike ones, with samples of the orderings, so some low states are left out. The relaxations used a coarser k-mesh than the final energies and bands. A structure is given by its space group, its conventional cell in Å and degrees, and one atom of each site, with its Wyckoff position and fractional coordinates. Wave vectors and meshes refer to the primitive cell that was calculated, which isn't always the one printed. An atom's neighbours are those within 1.2 times the distance of its nearest, with each distance scaled by the two atoms' covalent radii, and any within the sum of those radii.

F1-SQS, a special quasirandom structure of polymorph F1, has 52 atoms in the cell that was calculated.
Relaxed:
P1; a 7.308, b 9.742, c 11.392, α 68.2, β 85.2, γ 83.1
Sn 0.831 0.175 0.020
Sn 0.180 0.073 0.532
Sn 0.273 0.841 0.983
Sn 0.263 0.448 0.939
Sn 0.245 0.696 0.495
Sn 0.759 0.565 0.997
Sn 0.563 0.314 0.509
Sn 0.669 0.988 0.463
B 0.552 0.816 0.188
B 0.190 0.038 0.235
B 0.917 0.629 0.278
B 0.308 0.461 0.243
B 0.005 0.330 0.738
B 0.621 0.585 0.698
B 0.507 0.131 0.799
B 0.946 0.923 0.762
O 0.464 0.114 0.533
O 0.968 0.228 0.848
O 0.508 0.808 0.082
O 0.119 0.948 0.731
F 0.232 0.876 0.287
F 0.237 0.611 0.217
F 0.589 0.940 0.203
F 0.576 0.694 0.296
F 0.315 0.101 0.280
F 0.011 0.070 0.273
F 0.906 0.753 0.176
F 0.888 0.503 0.269
F 0.229 0.412 0.158
F 0.254 0.379 0.367
F 0.207 0.081 0.103
F 0.634 0.380 0.981
F 0.362 0.873 0.519
F 0.003 0.313 0.626
F 0.499 0.447 0.228
F 0.389 0.639 0.955
F 0.539 0.147 0.910
F 0.677 0.438 0.719
F 0.665 0.163 0.715
F 0.061 0.464 0.725
F 0.708 0.634 0.781
F 0.426 0.601 0.722
F 0.359 0.230 0.738
F 0.471 0.983 0.823
F 0.820 0.927 0.678
F 0.868 0.892 0.879
F 0.661 0.675 0.574
F 0.020 0.818 0.526
F 0.962 0.360 0.038
F 0.045 0.621 0.902
F 0.783 0.199 0.442
F 0.946 0.635 0.388
Sn has 2 to 4 O/F at 1.99–2.48 Å (uncounted ones from 2.56); B has 3 or 4 O/F at 1.31–1.47 Å.
By those neighbours, the Sn polyhedra share corners and edges with one another and form isolated groups; no two B share an anion. All the bonds between cations and anions together form isolated groups.
Volume 14.36 Å³/atom. Energy +91.0 meV/atom above DFT's lowest, where the learned potential had +85.2 above its own lowest of these.
On the final k-mesh, 3×3×2, the largest force is 0.032 eV/Å.
The gap is 3.80 eV, and the smallest direct one 3.83 eV.
The valence top lies at k = (-0.333, 0.333, 0.500) in the calculated cell's axes, and is 37% O p, 27% Sn s, 16% F p and 15% Sn p. Its inverse masses along x, y and z are 0.13, 0.10 and 0.03 per electron mass.
The conduction bottom lies at k = (0.000, 0.000, 0.000) in the calculated cell's axes, and is 72% Sn p, 11% F p, 6% O p and 6% F s. Its inverse masses along x, y and z are 0.25, 0.07 and 0.64 per electron mass.
The relaxation and the bands in r²SCAN+rVV10 took 5613 s on 60 CPU cores (Intel(R) Xeon(R) Processor).
In our DFT code, on that code's own k-mesh, r²SCAN without rVV10 gives a gap of 3.85 eV and the hybrid with 36.0% exact exchange 6.33 eV. That share is 1/ε∞, with ε∞ = 2.78 from r²SCAN's linear response for S1, since this one's own ε∞ wasn't calculated. Adding the shift gives 6.28 eV.

S1, an ordered state, has 13 atoms in the cell that was calculated.
Its relaxation, from the learned potential's structure, with the volume in Å³/atom, the pressure in GPa, the largest force in eV/Å and the energy in meV/atom above the last step's:
13.360 +0.87 0.329 +2.92
13.094 +1.26 0.334 +2.10
12.688 +0.35 0.073 +0.27
12.803 -0.03 0.057 +0.15
12.818 -0.13 0.035 +0.10
12.744 +0.08 0.026 +0.01
12.751 +0.04 0.013 0.00
Relaxed:
P1; a 4.613, b 6.523, c 6.691, α 114.1, β 110.1, γ 95.5
Sn 0.756 0.171 0.230
Sn 0.941 0.798 0.713
B 0.231 0.728 0.199
B 0.759 0.399 0.819
O 0.007 0.620 0.948
F 0.599 0.903 0.863
F 0.541 0.825 0.220
F 0.625 0.364 0.966
F 0.149 0.915 0.347
F 0.875 0.207 0.720
F 0.228 0.092 0.062
F 0.270 0.571 0.291
F 0.520 0.407 0.624
Sn has 3 or 4 O/F at 2.14–2.51 Å; B has 4 O/F at 1.39–1.45 Å.
By those neighbours, the Sn polyhedra share corners with one another and form chains; the B polyhedra share corners with one another and form isolated groups. All the bonds between cations and anions together form sheets.

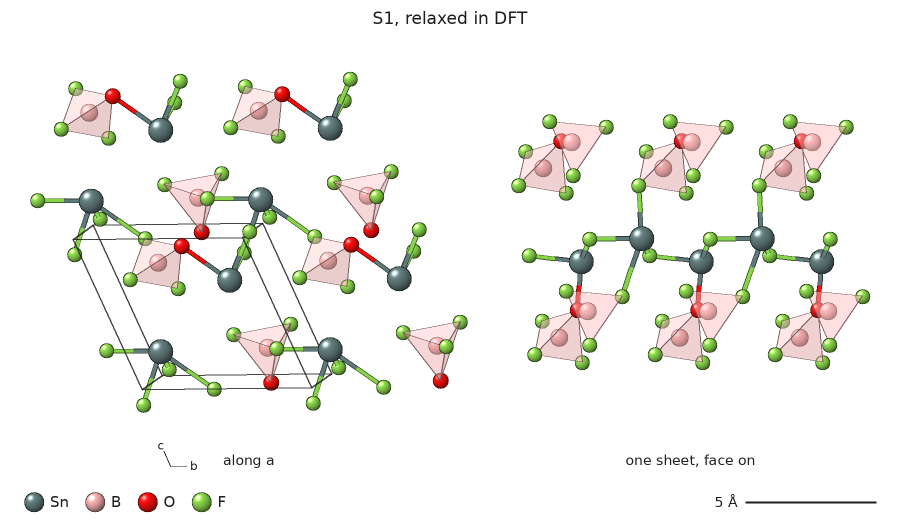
S1, relaxed in DFT, seen along a (left) and as one sheet, face on (right), with its conventional cell outlined. Polyhedra are drawn round B.

Volume 12.75 Å³/atom. Energy 0.0 meV/atom above DFT's lowest, where the learned potential had 0.0 above its own lowest of these.
On the final k-mesh, 6×4×4, the largest force is 0.014 eV/Å.
The gap is 4.70 eV, and the smallest direct one 4.82 eV.
The valence top lies at T_2, and is 41% F p, 38% Sn s, 11% Sn p and 8% O p. Its inverse masses along x, y and z are 0.23, 0.40 and 1.16 per electron mass.
The conduction bottom lies at 0.25 of the way from U_2 to Γ, and is 72% Sn p, 11% F p, 7% F s and 3% Sn s. Its inverse masses along x, y and z are 0.79, 0.73 and 0.83 per electron mass.
The relaxation and the bands in r²SCAN+rVV10 took 3.28 CPU core-hours.
In our DFT code, on that code's own k-mesh, r²SCAN without rVV10 gives a gap of 4.74 eV and the hybrid with 36.0% exact exchange 7.23 eV. That share is 1/ε∞, with ε∞ = 2.78 from r²SCAN's linear response for this state. Adding the shift gives 7.19 eV.
The r²SCAN and hybrid runs together took 1.05 CPU core-hours.
The bands nearest the valence top, in eV from it:
Γ: -2.36 -2.02 -1.39 -0.02 4.91 6.24 6.42 6.81
X: -2.47 -1.42 -0.76 -0.27 5.04 5.44 5.89 6.36
Y: -2.39 -1.38 -1.08 -0.81 5.16 5.71 6.60 6.82
Z: -2.43 -1.39 -1.06 -0.61 5.28 5.73 6.32 7.04
R_2: -2.43 -1.35 -0.96 -0.20 5.28 5.62 5.71 6.21
T_2: -2.31 -1.40 -1.23 0.00 4.82 5.51 6.38 6.79
U_2: -2.52 -1.31 -0.86 -0.19 4.80 4.99 6.11 6.78
V_2: -2.51 -1.32 -0.86 -0.32 4.85 5.21 6.03 6.48
0.25 of the way from Γ to X: -2.39 -1.85 -1.37 -0.06 4.94 6.07 6.39 6.73
0.5 of the way from Γ to X: -2.44 -1.54 -1.21 -0.15 4.99 5.71 6.33 6.51
0.75 of the way from Γ to X: -2.47 -1.44 -0.90 -0.23 5.02 5.50 6.05 6.40
0.25 of the way from Y to Γ: -2.38 -1.43 -1.27 -0.58 5.13 5.78 6.57 6.82
0.5 of the way from Y to Γ: -2.37 -1.68 -1.35 -0.30 5.06 5.94 6.51 6.81
0.75 of the way from Y to Γ: -2.37 -1.92 -1.38 -0.10 4.96 6.13 6.45 6.82
0.25 of the way from Γ to Z: -2.37 -1.88 -1.38 -0.09 4.96 6.16 6.39 6.85
0.5 of the way from Γ to Z: -2.39 -1.61 -1.33 -0.27 5.09 5.98 6.35 6.93
0.75 of the way from Γ to Z: -2.42 -1.43 -1.19 -0.48 5.22 5.80 6.32 7.01
0.25 of the way from R_2 to Γ: -2.41 -1.39 -1.02 -0.20 5.20 5.60 5.95 6.22
0.5 of the way from R_2 to Γ: -2.39 -1.52 -1.21 -0.15 5.08 5.74 6.20 6.40
0.75 of the way from R_2 to Γ: -2.38 -1.83 -1.36 -0.06 4.96 6.10 6.30 6.69
0.25 of the way from Γ to T_2: -2.35 -1.88 -1.38 -0.02 4.90 6.16 6.40 6.78
0.5 of the way from Γ to T_2: -2.33 -1.61 -1.35 -0.01 4.87 5.90 6.39 6.75
0.75 of the way from Γ to T_2: -2.31 -1.44 -1.28 0.00 4.83 5.62 6.38 6.77
0.25 of the way from U_2 to Γ: -2.51 -1.36 -0.95 -0.19 4.70 5.25 6.17 6.81
0.5 of the way from U_2 to Γ: -2.48 -1.51 -1.19 -0.14 4.76 5.63 6.29 6.88
0.75 of the way from U_2 to Γ: -2.41 -1.83 -1.35 -0.06 4.87 6.03 6.37 6.90
0.25 of the way from Γ to V_2: -2.40 -1.76 -1.35 -0.07 4.86 6.00 6.38 6.80
0.5 of the way from Γ to V_2: -2.42 -1.43 -1.15 -0.20 4.77 5.68 6.11 6.62
0.75 of the way from Γ to V_2: -2.45 -1.34 -0.90 -0.30 4.76 5.42 6.00 6.50
The density of states per eV and atom, smeared by 0.1 eV, against the energy in eV from the valence top. An orbital's share counts only what lies in the atoms' spheres. Energies with no states are left out. Columns: total, B s, B p, O p, F p, Sn s, Sn p.
-8.0: 0.41 0.05 0.01 0.01 0.23 0.02 0.00
-7.8: 0.32 0.04 0.01 0.01 0.18 0.01 0.00
-7.6: 0.27 0.01 0.02 0.02 0.12 0.03 0.00
-7.4: 0.39 0.01 0.03 0.03 0.17 0.04 0.00
-7.2: 0.18 0.00 0.01 0.01 0.09 0.02 0.00
-7.0: 0.46 0.00 0.06 0.04 0.24 0.01 0.00
-6.8: 0.70 0.01 0.09 0.06 0.38 0.02 0.01
-6.6: 0.62 0.00 0.08 0.04 0.36 0.01 0.01
-6.4: 0.47 0.00 0.06 0.02 0.29 0.01 0.00
-6.2: 0.59 0.00 0.06 0.01 0.37 0.02 0.01
-6.0: 0.66 0.00 0.07 0.02 0.43 0.02 0.01
-5.8: 0.53 0.00 0.06 0.01 0.35 0.01 0.01
-5.6: 0.22 0.00 0.02 0.00 0.13 0.01 0.00
-5.4: 0.21 0.00 0.01 0.01 0.12 0.02 0.01
-5.2: 0.24 0.00 0.01 0.01 0.15 0.01 0.01
-5.0: 0.65 0.00 0.01 0.03 0.42 0.01 0.01
-4.8: 0.50 0.00 0.01 0.01 0.34 0.00 0.01
-4.6: 0.60 0.00 0.01 0.01 0.42 0.00 0.01
-4.4: 0.76 0.00 0.01 0.02 0.54 0.00 0.02
-4.2: 0.87 0.00 0.01 0.03 0.62 0.01 0.02
-4.0: 1.05 0.00 0.01 0.03 0.77 0.01 0.01
-3.8: 0.88 0.00 0.01 0.02 0.67 0.00 0.01
-3.6: 0.83 0.00 0.00 0.02 0.64 0.00 0.01
-3.4: 0.88 0.00 0.00 0.02 0.68 0.00 0.01
-3.2: 0.99 0.00 0.01 0.03 0.77 0.00 0.00
-3.0: 1.40 0.00 0.01 0.06 1.10 0.00 0.01
-2.8: 1.46 0.00 0.01 0.10 1.11 0.01 0.01
-2.6: 1.26 0.00 0.01 0.09 0.96 0.01 0.01
-2.4: 0.71 0.00 0.00 0.04 0.56 0.00 0.00
-2.2: 0.07 0.00 0.00 0.00 0.06 0.00 0.00
-2.0: 0.01 0.00 0.00 0.00 0.00 0.00 0.00
-1.8: 0.03 0.00 0.00 0.01 0.01 0.00 0.00
-1.6: 0.14 0.00 0.00 0.05 0.04 0.01 0.00
-1.4: 0.57 0.00 0.00 0.27 0.15 0.02 0.01
-1.2: 0.32 0.00 0.00 0.10 0.09 0.04 0.01
-1.0: 0.30 0.00 0.00 0.02 0.10 0.06 0.02
-0.8: 0.19 0.00 0.00 0.01 0.06 0.04 0.01
-0.6: 0.11 0.00 0.00 0.01 0.03 0.03 0.01
-0.4: 0.22 0.00 0.00 0.02 0.05 0.06 0.02
-0.2: 0.33 0.00 0.00 0.02 0.08 0.09 0.02
0.0: 0.10 0.00 0.00 0.01 0.03 0.03 0.01
4.6: 0.03 0.00 0.00 0.00 0.00 0.00 0.01
4.8: 0.23 0.00 0.00 0.00 0.02 0.01 0.09
5.0: 0.31 0.00 0.00 0.00 0.03 0.01 0.12
5.2: 0.21 0.00 0.00 0.00 0.02 0.01 0.08
5.4: 0.22 0.00 0.00 0.00 0.02 0.00 0.09
5.6: 0.25 0.00 0.00 0.00 0.02 0.00 0.10
5.8: 0.29 0.00 0.00 0.00 0.03 0.00 0.13
6.0: 0.34 0.00 0.00 0.00 0.03 0.00 0.16

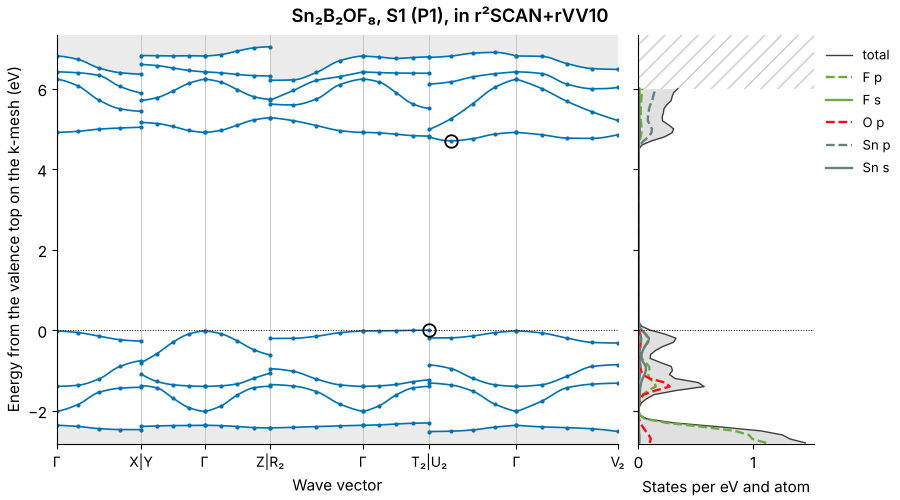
Bands and density of states of S1, in its cell of 13 atoms. The gap is 4.70 eV and indirect. The valence top lies at T₂ with most weight on F p, and the conduction bottom between U₂ and Γ with most on Sn p. Dots are calculated levels and lines join them in order of energy; only 8 bands round the valence top were kept, and any others lie in the grey areas. Rings mark the band edges. The density of states is known only up to 6.0 eV, and is hatched above.

S1022, an ordered state, has 26 atoms in the cell that was calculated.
Relaxed:
P1; a 6.334, b 6.442, c 9.080, α 90.0, β 89.8, γ 84.1
Sn 0.902 0.193 0.098
Sn 0.398 0.692 0.902
Sn 0.075 0.816 0.355
Sn 0.574 0.316 0.645
B 0.022 0.510 0.692
B 0.524 0.010 0.308
B 0.001 0.902 0.757
B 0.502 0.402 0.243
O 0.093 0.686 0.768
O 0.596 0.186 0.233
F 0.980 0.973 0.610
F 0.481 0.473 0.390
F 0.303 0.437 0.175
F 0.147 0.019 0.830
F 0.802 0.938 0.826
F 0.647 0.520 0.169
F 0.699 0.869 0.352
F 0.891 0.401 0.786
F 0.198 0.369 0.647
F 0.394 0.902 0.213
F 0.013 0.145 0.319
F 0.512 0.645 0.682
F 0.973 0.862 0.124
F 0.469 0.361 0.876
F 0.901 0.563 0.566
F 0.401 0.063 0.434
Sn has 3 or 4 O/F at 2.14–2.50 Å (uncounted ones from 2.57); B has 4 O/F at 1.40–1.46 Å.
By those neighbours, the Sn polyhedra share edges with one another and form isolated groups; the B polyhedra share corners with one another and form isolated groups. All the bonds between cations and anions together form chains.
Volume 14.17 Å³/atom. Energy +38.0 meV/atom above DFT's lowest, where the learned potential had +31.8 above its own lowest of these.
On the final k-mesh, 4×4×3, the largest force is 0.034 eV/Å.
The gap is 4.32 eV, and the smallest direct one 4.36 eV.
The valence top lies at Γ, and is 44% F p, 37% Sn s, 12% Sn p and 6% O p. Its inverse masses along x, y and z are 0.17, 0.32 and 0.10 per electron mass.
The conduction bottom lies at R_2, and is 73% Sn p, 9% F p, 6% F s and 4% O p. Its inverse masses along x, y and z are 0.80, 1.21 and 0.26 per electron mass.
The relaxation and the bands in r²SCAN+rVV10 took 14.03 CPU core-hours.
In our DFT code, on that code's own k-mesh, r²SCAN without rVV10 gives a gap of 4.52 eV and the hybrid with 36.0% exact exchange 7.04 eV. That share is 1/ε∞, with ε∞ = 2.78 from r²SCAN's linear response for S1, since this one's own ε∞ wasn't calculated. Adding the shift gives 6.84 eV.
The r²SCAN and hybrid runs together took 0.48 CPU core-hours.

S108, an ordered state, has 26 atoms in the cell that was calculated.
Relaxed:
P-1; a 7.025, b 7.285, c 7.583, α 91.4, β 100.6, γ 104.1
Sn 2i 0.910 0.228 0.767
Sn 2i 0.359 0.656 0.720
B 2i 0.321 0.152 0.855
B 2i 0.263 0.218 0.524
O 2i 0.200 0.201 0.696
F 2i 0.507 0.284 0.903
F 2i 0.213 0.151 0.994
F 2i 0.279 0.409 0.474
F 2i 0.130 0.099 0.385
F 2i 0.547 0.817 0.461
F 2i 0.849 0.272 0.488
F 2i 0.090 0.522 0.807
F 2i 0.353 0.968 0.832
Sn has 3 or 4 O/F at 2.12–2.44 Å; B has 4 O/F at 1.39–1.45 Å.
By those neighbours, the Sn polyhedra share corners with one another and form isolated groups; the B polyhedra share corners with one another and form isolated groups. All the bonds between cations and anions together form chains.
Volume 14.19 Å³/atom. Energy +15.8 meV/atom above DFT's lowest, where the learned potential had +9.4 above its own lowest of these.
On the final k-mesh, 4×4×3, the largest force is 0.009 eV/Å.
The gap is 4.97 eV, and the smallest direct one 5.11 eV.
The valence top lies at Γ, and is 41% F p, 36% Sn s, 15% Sn p and 6% O p. Its inverse masses along x, y and z are 0.30, 0.18 and 0.12 per electron mass.
The conduction bottom lies at R_2, and is 70% Sn p, 11% F p and 9% F s. Its inverse masses along x, y and z are 0.92, 0.62 and 0.45 per electron mass.
The relaxation and the bands in r²SCAN+rVV10 took 9.9 CPU core-hours.
In our DFT code, on that code's own k-mesh, r²SCAN without rVV10 gives a gap of 5.12 eV and the hybrid with 39.7% exact exchange 7.86 eV. That share is 1/ε∞, with ε∞ = 2.52 from r²SCAN's linear response for this state. Adding the shift gives 7.71 eV.
The r²SCAN and hybrid runs together took 1.6 CPU core-hours.

S11, an ordered state, has 52 atoms in the cell that was calculated.
Its relaxation, from the learned potential's structure, with the volume in Å³/atom, the pressure in GPa, the largest force in eV/Å and the energy in meV/atom above the last step's:
13.514 +0.85 0.359 +2.73
13.245 +1.28 0.358 +2.02
13.064 +0.32 0.112 +0.38
12.988 -0.12 0.093 +0.33
12.981 -0.15 0.051 +0.09
12.960 -0.07 0.062 +0.06
12.947 -0.03 0.035 +0.02
12.887 +0.11 0.046 +0.03
12.889 +0.01 0.046 +0.03
12.940 -0.10 0.029 0.00
Relaxed:
P1; a 4.597, b 6.757, c 22.401, α 89.8, β 84.2, γ 76.5
Sn 0.555 0.786 0.083
Sn 0.101 0.348 0.120
Sn 0.017 0.330 0.332
Sn 0.646 0.891 0.366
Sn 0.591 0.887 0.569
Sn 0.195 0.462 0.618
Sn 0.931 0.233 0.836
Sn 0.555 0.799 0.875
B 0.701 0.075 0.231
B 0.587 0.720 0.243
B 0.260 0.615 0.476
B 0.134 0.270 0.491
B 0.612 0.976 0.738
B 0.506 0.621 0.750
B 0.165 0.525 0.984
B 0.041 0.173 0.996
O 0.117 0.354 0.019
O 0.664 0.901 0.265
O 0.218 0.450 0.512
O 0.573 0.805 0.774
F 0.754 0.035 0.169
F 0.026 0.669 0.107
F 0.620 0.469 0.108
F 0.902 0.090 0.046
F 0.847 0.569 0.223
F 0.401 0.763 0.196
F 0.456 0.244 0.242
F 0.415 0.589 0.002
F 0.308 0.569 0.414
F 0.611 0.210 0.354
F 0.174 0.017 0.356
F 0.439 0.641 0.293
F 0.390 0.119 0.468
F 0.935 0.313 0.447
F 0.912 0.698 0.994
F 0.959 0.138 0.249
F 0.672 0.919 0.676
F 0.171 0.771 0.597
F 0.731 0.581 0.600
F 0.998 0.188 0.542
F 0.763 0.487 0.722
F 0.282 0.664 0.711
F 0.366 0.143 0.745
F 0.519 0.681 0.492
F 0.211 0.484 0.923
F 0.521 0.117 0.859
F 0.084 0.920 0.862
F 0.403 0.523 0.802
F 0.301 0.026 0.973
F 0.845 0.218 0.951
F 0.015 0.790 0.485
F 0.867 0.043 0.754
Sn has 3 to 5 O/F at 2.12–2.59 Å (uncounted ones from 2.62); B has 4 O/F at 1.39–1.46 Å.
By those neighbours, the Sn polyhedra share corners and edges with one another and form isolated groups and chains; the B polyhedra share corners with one another and form isolated groups. All the bonds between cations and anions together form sheets.

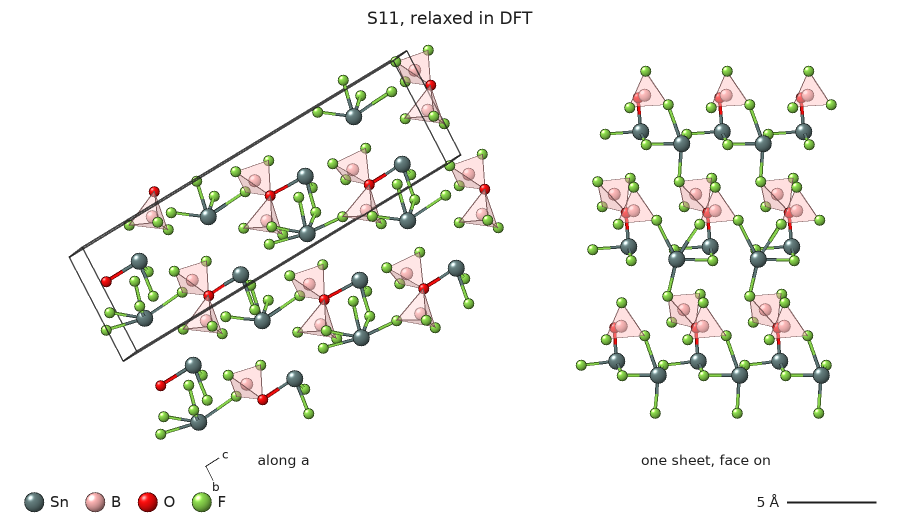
S11, relaxed in DFT, seen along a (left) and as one sheet, face on (right), with its conventional cell outlined. Polyhedra are drawn round B.

Volume 12.94 Å³/atom. Energy +4.4 meV/atom above DFT's lowest, where the learned potential had +3.9 above its own lowest of these.
On the final k-mesh, 5×4×1, the largest force is 0.036 eV/Å.
The gap is 4.55 eV, and the smallest direct one 4.68 eV.
The valence top lies at k = (0.000, 0.000, 0.000) in the calculated cell's axes, and is 41% F p, 40% Sn s, 11% Sn p and 7% O p. Its inverse masses along x, y and z are 0.20, 1.25 and 0.00 per electron mass.
The conduction bottom lies at k = (0.400, 0.250, 0.000) in the calculated cell's axes, and is 72% Sn p, 12% F p and 8% F s. Its inverse masses along x, y and z are 0.64, 1.20 and 0.02 per electron mass.
The relaxation and the bands in r²SCAN+rVV10 took 2109 s on 60 CPU cores (Intel(R) Xeon(R) Processor).
In our DFT code, on that code's own k-mesh, r²SCAN without rVV10 gives a gap of 4.64 eV and the hybrid with 36.0% exact exchange 7.11 eV. That share is 1/ε∞, with ε∞ = 2.78 from r²SCAN's linear response for S1, since this one's own ε∞ wasn't calculated. Adding the shift gives 7.02 eV.
The density of states per eV and atom, smeared by 0.1 eV, against the energy in eV from the valence top. An orbital's share counts only what lies in the atoms' spheres. Energies with no states are left out. Columns: total, B s, B p, O p, F p, Sn s, Sn p.
-8.0: 0.43 0.05 0.02 0.02 0.23 0.01 0.00
-7.8: 0.25 0.03 0.01 0.01 0.13 0.01 0.00
-7.6: 0.33 0.01 0.02 0.03 0.15 0.03 0.00
-7.4: 0.35 0.01 0.03 0.03 0.15 0.03 0.00
-7.2: 0.22 0.00 0.02 0.02 0.11 0.01 0.00
-7.0: 0.55 0.01 0.07 0.05 0.30 0.02 0.01
-6.8: 0.69 0.01 0.09 0.05 0.39 0.01 0.01
-6.6: 0.62 0.00 0.08 0.03 0.37 0.01 0.01
-6.4: 0.42 0.00 0.05 0.02 0.26 0.01 0.00
-6.2: 0.60 0.00 0.06 0.02 0.38 0.02 0.01
-6.0: 0.66 0.00 0.07 0.02 0.43 0.02 0.01
-5.8: 0.44 0.00 0.04 0.01 0.28 0.02 0.01
-5.6: 0.27 0.00 0.02 0.01 0.16 0.02 0.01
-5.4: 0.19 0.00 0.01 0.01 0.11 0.01 0.00
-5.2: 0.33 0.00 0.01 0.01 0.20 0.01 0.01
-5.0: 0.56 0.00 0.01 0.02 0.36 0.01 0.01
-4.8: 0.60 0.00 0.01 0.01 0.41 0.00 0.02
-4.6: 0.64 0.00 0.01 0.01 0.44 0.00 0.01
-4.4: 0.70 0.00 0.01 0.02 0.50 0.00 0.01
-4.2: 0.95 0.00 0.01 0.03 0.68 0.01 0.02
-4.0: 1.04 0.00 0.01 0.03 0.77 0.00 0.01
-3.8: 0.82 0.00 0.00 0.02 0.62 0.00 0.01
-3.6: 0.77 0.00 0.00 0.02 0.59 0.00 0.01
-3.4: 0.97 0.00 0.00 0.03 0.76 0.00 0.01
-3.2: 1.19 0.00 0.01 0.04 0.93 0.00 0.01
-3.0: 1.44 0.00 0.01 0.07 1.13 0.00 0.01
-2.8: 1.34 0.00 0.01 0.08 1.04 0.01 0.01
-2.6: 1.16 0.00 0.01 0.09 0.88 0.01 0.01
-2.4: 0.53 0.00 0.00 0.03 0.43 0.00 0.00
-2.2: 0.03 0.00 0.00 0.00 0.03 0.00 0.00
-2.0: 0.01 0.00 0.00 0.00 0.00 0.00 0.00
-1.8: 0.04 0.00 0.00 0.01 0.01 0.01 0.00
-1.6: 0.25 0.00 0.00 0.11 0.07 0.01 0.00
-1.4: 0.53 0.00 0.00 0.24 0.14 0.02 0.01
-1.2: 0.26 0.00 0.00 0.06 0.08 0.04 0.01
-1.0: 0.26 0.00 0.00 0.02 0.08 0.06 0.01
-0.8: 0.20 0.00 0.00 0.01 0.06 0.05 0.01
-0.6: 0.16 0.00 0.00 0.01 0.04 0.04 0.01
-0.4: 0.28 0.00 0.00 0.02 0.07 0.07 0.02
-0.2: 0.25 0.00 0.00 0.01 0.06 0.07 0.02
0.0: 0.06 0.00 0.00 0.00 0.02 0.02 0.00
4.4: 0.01 0.00 0.00 0.00 0.00 0.00 0.00
4.6: 0.08 0.00 0.00 0.00 0.01 0.00 0.03
4.8: 0.22 0.00 0.00 0.00 0.02 0.01 0.08
5.0: 0.28 0.00 0.00 0.00 0.03 0.01 0.11
5.2: 0.26 0.00 0.00 0.00 0.02 0.01 0.10
5.4: 0.22 0.00 0.00 0.00 0.02 0.00 0.09
5.6: 0.27 0.00 0.00 0.00 0.02 0.00 0.11
5.8: 0.27 0.00 0.00 0.00 0.02 0.00 0.12
6.0: 0.33 0.00 0.00 0.00 0.03 0.00 0.15
6.2: 0.34 0.00 0.00 0.00 0.03 0.00 0.16
6.4: 0.30 0.00 0.00 0.00 0.03 0.00 0.15
6.6: 0.25 0.00 0.00 0.00 0.03 0.00 0.12
6.8: 0.21 0.00 0.00 0.00 0.02 0.00 0.10
7.0: 0.21 0.00 0.00 0.00 0.02 0.00 0.10
7.2: 0.28 0.00 0.00 0.01 0.03 0.01 0.13
7.4: 0.23 0.00 0.00 0.00 0.03 0.01 0.10
7.6: 0.18 0.00 0.00 0.00 0.02 0.01 0.08
7.8: 0.16 0.00 0.00 0.00 0.02 0.01 0.07
8.0: 0.16 0.00 0.00 0.00 0.02 0.01 0.07
8.2: 0.16 0.00 0.00 0.00 0.02 0.01 0.08
8.4: 0.13 0.00 0.00 0.00 0.02 0.01 0.06
8.6: 0.04 0.00 0.00 0.00 0.00 0.00 0.02
9.4: 0.01 0.00 0.00 0.00 0.00 0.00 0.00
9.8: 0.01 0.00 0.00 0.00 0.00 0.00 0.00
10.0: 0.06 0.00 0.00 0.00 0.00 0.00 0.01
10.2: 0.10 0.00 0.00 0.00 0.01 0.00 0.01
10.4: 0.08 0.00 0.00 0.00 0.01 0.00 0.01
10.6: 0.09 0.00 0.00 0.00 0.01 0.00 0.01
10.8: 0.19 0.00 0.00 0.00 0.02 0.00 0.02
11.0: 0.24 0.00 0.01 0.00 0.02 0.00 0.02
11.2: 0.22 0.00 0.01 0.00 0.02 0.00 0.02
11.4: 0.30 0.00 0.01 0.00 0.02 0.00 0.02
11.6: 0.36 0.00 0.02 0.00 0.03 0.00 0.02
11.8: 0.36 0.00 0.03 0.00 0.03 0.00 0.02
12.0: 0.39 0.00 0.04 0.00 0.03 0.00 0.02
12.2: 0.40 0.01 0.04 0.00 0.04 0.00 0.02
12.4: 0.46 0.01 0.05 0.01 0.04 0.00 0.02
12.6: 0.46 0.01 0.06 0.01 0.05 0.00 0.02
12.8: 0.47 0.01 0.06 0.01 0.05 0.00 0.02
13.0: 0.44 0.01 0.06 0.01 0.05 0.00 0.02
13.2: 0.38 0.01 0.04 0.00 0.04 0.00 0.02
13.4: 0.35 0.01 0.04 0.00 0.04 0.00 0.02
13.6: 0.31 0.01 0.04 0.00 0.03 0.00 0.01

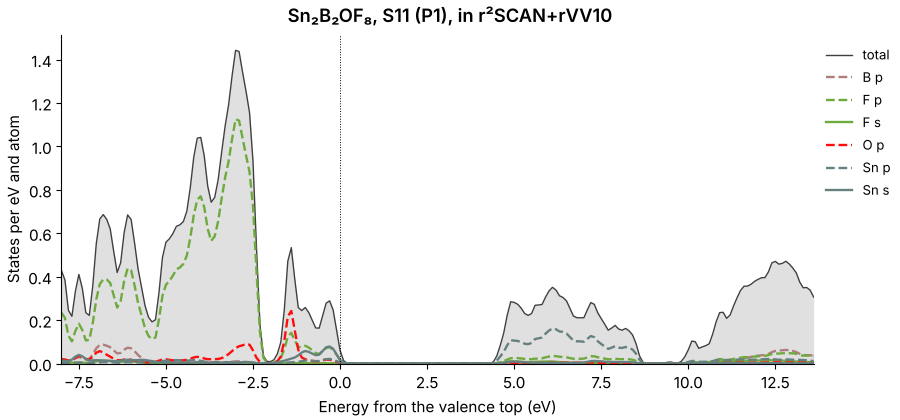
Density of states of S11, smeared by 0.1 eV. The gap on the k-mesh is 4.55 eV. The valence top has most weight on F p, and the conduction bottom on Sn p. No bands along a path were calculated for this cell of 52 atoms.

S1154, an ordered state, has 13 atoms in the cell that was calculated.
Relaxed:
P1; a 4.915, b 5.530, c 7.380, α 106.3, β 107.3, γ 94.6
Sn 0.101 0.585 0.100
Sn 0.054 0.020 0.529
B 0.605 0.823 0.773
B 0.399 0.123 0.244
O 0.314 0.942 0.332
F 0.851 0.663 0.297
F 0.700 0.160 0.277
F 0.781 0.719 0.666
F 0.250 0.039 0.036
F 0.661 0.747 0.945
F 0.326 0.367 0.327
F 0.310 0.724 0.654
F 0.647 0.088 0.820
Sn has 3 or 4 O/F at 2.14–2.49 Å (uncounted ones from 2.49); B has 4 O/F at 1.39–1.44 Å.
By those neighbours, the Sn polyhedra share edges with one another and form isolated groups; no two B share an anion. All the bonds between cations and anions together form sheets.
Volume 13.92 Å³/atom. Energy +40.7 meV/atom above DFT's lowest, where the learned potential had +34.6 above its own lowest of these.
On the final k-mesh, 5×5×4, the largest force is 0.009 eV/Å.
The gap is 4.18 eV, and the smallest direct one 4.34 eV.
The valence top lies at R_2, and is 33% Sn s, 26% F p, 24% O p and 15% Sn p. Its inverse masses along x, y and z are 0.28, 0.62 and 0.77 per electron mass.
The conduction bottom lies at Y, and is 76% Sn p, 8% F s and 7% F p. Its inverse masses along x, y and z are 1.30, 0.77 and 1.05 per electron mass.
The relaxation and the bands in r²SCAN+rVV10 took 5.42 CPU core-hours.
In our DFT code, on that code's own k-mesh, r²SCAN without rVV10 gives a gap of 4.38 eV and the hybrid with 36.0% exact exchange 6.84 eV. That share is 1/ε∞, with ε∞ = 2.78 from r²SCAN's linear response for S1, since this one's own ε∞ wasn't calculated. Adding the shift gives 6.64 eV.
The r²SCAN and hybrid runs together took 0.59 CPU core-hours.

S131, an ordered state, has 26 atoms in the cell that was calculated.
Relaxed:
P1; a 4.842, b 6.736, c 11.171, α 84.9, β 83.3, γ 78.0
Sn 0.974 0.951 0.165
Sn 0.441 0.377 0.438
Sn 0.506 0.048 0.896
Sn 0.803 0.619 0.658
B 0.969 0.509 0.175
B 0.402 0.931 0.445
B 0.248 0.583 0.973
B 0.130 0.067 0.637
O 0.300 0.094 0.523
O 0.113 0.641 0.090
F 0.649 0.798 0.487
F 0.382 0.371 0.979
F 0.101 0.234 0.709
F 0.469 0.693 0.936
F 0.207 0.810 0.435
F 0.833 0.385 0.121
F 0.265 0.890 0.703
F 0.478 0.472 0.621
F 0.588 0.979 0.079
F 0.159 0.385 0.251
F 0.090 0.045 0.972
F 0.007 0.470 0.502
F 0.061 0.616 0.886
F 0.858 0.043 0.618
F 0.770 0.646 0.249
F 0.488 0.017 0.331
Sn has 3 or 4 O/F at 2.10–2.52 Å (uncounted ones from 2.61); B has 4 O/F at 1.38–1.46 Å.
By those neighbours, the Sn polyhedra share corners with one another and form chains; the B polyhedra share corners with one another and form isolated groups. All the bonds between cations and anions together form sheets.
Volume 13.58 Å³/atom. Energy +14.1 meV/atom above DFT's lowest, where the learned potential had +9.9 above its own lowest of these.
On the final k-mesh, 5×4×2, the largest force is 0.039 eV/Å.
The gap is 4.91 eV, and the smallest direct one 5.01 eV.
The valence top lies at Γ, and is 40% F p, 38% Sn s, 12% Sn p and 6% O p. Its inverse masses along x, y and z are 0.25, 0.28 and 0.37 per electron mass.
The conduction bottom lies at T, and is 71% Sn p, 14% F p and 7% F s. Its inverse masses along x, y and z are 0.41, 0.07 and 0.29 per electron mass.
The relaxation and the bands in r²SCAN+rVV10 took 19.32 CPU core-hours.
In our DFT code, on that code's own k-mesh, r²SCAN without rVV10 gives a gap of 4.95 eV and the hybrid with 38.3% exact exchange 7.61 eV. That share is 1/ε∞, with ε∞ = 2.61 from r²SCAN's linear response for this state. Adding the shift gives 7.57 eV.
The r²SCAN and hybrid runs together took 0.68 CPU core-hours.

S195, an ordered state, has 26 atoms in the cell that was calculated.
Relaxed:
P1; a 6.596, b 7.297, c 8.013, α 90.0, β 73.2, γ 89.9
Sn 0.121 0.439 0.358
Sn 0.394 0.939 0.133
Sn 0.104 0.920 0.621
Sn 0.412 0.419 0.870
B 0.552 0.177 0.444
B 0.564 0.914 0.645
B 0.953 0.415 0.845
B 0.964 0.678 0.046
O 0.066 0.526 0.938
O 0.451 0.025 0.551
F 0.359 0.541 0.124
F 0.915 0.632 0.227
F 0.601 0.131 0.263
F 0.156 0.041 0.367
F 0.757 0.847 0.539
F 0.222 0.697 0.439
F 0.735 0.231 0.481
F 0.412 0.332 0.469
F 0.601 0.012 0.786
F 0.428 0.765 0.716
F 0.090 0.265 0.774
F 0.914 0.511 0.705
F 0.103 0.833 0.021
F 0.781 0.732 0.009
F 0.294 0.198 0.053
F 0.761 0.347 0.953
Sn has 3 or 4 O/F at 2.15–2.46 Å; B has 4 O/F at 1.38–1.45 Å.
By those neighbours, the Sn polyhedra share corners with one another and form chains; the B polyhedra share corners with one another and form isolated groups. All the bonds between cations and anions together form chains.
Volume 14.20 Å³/atom. Energy +21.6 meV/atom above DFT's lowest, where the learned potential had +12.8 above its own lowest of these.
On the final k-mesh, 4×3×3, the largest force is 0.032 eV/Å.
The gap is 5.06 eV, and the smallest direct one 5.13 eV.
The valence top lies at T_2, and is 44% F p, 34% Sn s, 10% O p and 9% Sn p. Its inverse masses along x, y and z are 0.46, -0.14 and 0.21 per electron mass.
The conduction bottom lies at Γ, and is 74% Sn p, 12% F p and 8% F s. Its inverse masses along x, y and z are 0.23, 0.85 and 0.76 per electron mass.
The relaxation and the bands in r²SCAN+rVV10 took 508 s on 60 CPU cores (Intel(R) Xeon(R) Processor).
In our DFT code, on that code's own k-mesh, r²SCAN without rVV10 gives a gap of 5.10 eV and the hybrid with 36.0% exact exchange 7.68 eV. That share is 1/ε∞, with ε∞ = 2.78 from r²SCAN's linear response for S1, since this one's own ε∞ wasn't calculated. Adding the shift gives 7.64 eV.

S2, an ordered state, has 26 atoms in the cell that was calculated.
Its relaxation, from the learned potential's structure, with the volume in Å³/atom, the pressure in GPa, the largest force in eV/Å and the energy in meV/atom above the last step's:
13.727 +0.81 0.321 +2.41
13.454 +1.22 0.349 +1.76
13.209 +0.22 0.079 +0.13
13.230 -0.19 0.048 +0.06
13.209 -0.04 0.026 0.00
Relaxed:
P-1; a 4.686, b 6.453, c 11.453, α 86.0, β 87.0, γ 84.4
Sn 2i 0.562 0.770 0.370
Sn 2i 0.107 0.663 0.117
B 2i 0.053 0.331 0.349
B 2i 0.329 0.201 0.164
O 2i 0.142 0.352 0.226
F 2i 0.985 0.774 0.287
F 2i 0.509 0.682 0.195
F 2i 0.762 0.423 0.363
F 2i 0.176 0.053 0.115
F 2i 0.540 0.094 0.236
F 2i 0.222 0.443 0.417
F 2i 0.063 0.127 0.394
F 2i 0.466 0.314 0.070
Sn has 4 O/F at 2.14–2.57 Å; B has 4 O/F at 1.38–1.45 Å.
By those neighbours, the Sn polyhedra share corners with one another and form chains; the B polyhedra share corners with one another and form isolated groups. All the bonds between cations and anions together form sheets.

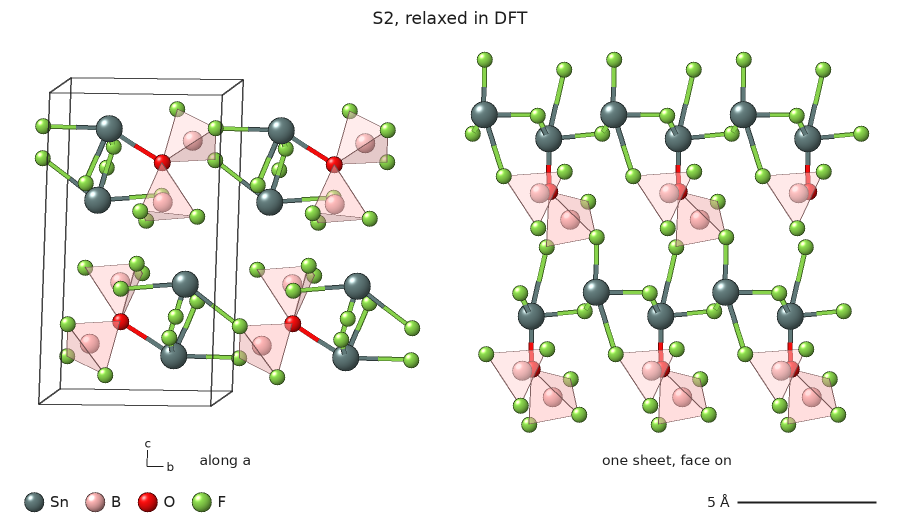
S2, relaxed in DFT, seen along a (left) and as one sheet, face on (right), with its conventional cell outlined. Polyhedra are drawn round B.

Volume 13.21 Å³/atom. Energy +3.0 meV/atom above DFT's lowest, where the learned potential had +0.7 above its own lowest of these.
On the final k-mesh, 5×4×2, the largest force is 0.026 eV/Å.
The gap is 4.69 eV, and the smallest direct one 4.80 eV.
The valence top lies at Γ, and is 40% Sn s, 38% F p, 12% Sn p and 8% O p. Its inverse masses along x, y and z are 0.18, 0.28 and 0.50 per electron mass.
The conduction bottom lies at X, and is 73% Sn p, 11% F p and 9% F s. Its inverse masses along x, y and z are -0.05, 0.29 and 0.76 per electron mass.
The relaxation and the bands in r²SCAN+rVV10 took 585 s on 60 CPU cores (Intel(R) Xeon(R) Processor).
In our DFT code, on that code's own k-mesh, r²SCAN without rVV10 gives a gap of 4.73 eV and the hybrid with 36.0% exact exchange 7.19 eV. That share is 1/ε∞, with ε∞ = 2.78 from r²SCAN's linear response for S1, since this one's own ε∞ wasn't calculated. Adding the shift gives 7.15 eV.
The bands nearest the valence top, in eV from it:
Γ: -2.48 -2.37 -1.92 -1.47 -1.35 -1.06 -0.72 0.00 5.17 5.43 5.88 6.05 6.09 6.40 6.56 6.81
X: -2.50 -2.49 -1.41 -1.40 -0.86 -0.75 -0.53 -0.11 4.69 4.91 5.28 5.51 5.82 5.91 6.36 6.80
Y: -2.47 -2.38 -1.64 -1.53 -1.35 -1.29 -0.56 -0.07 5.26 5.34 5.99 6.02 6.20 6.22 6.63 6.74
Z: -2.41 -2.31 -1.39 -1.35 -1.24 -1.14 -0.57 -0.14 5.09 5.09 5.59 5.74 6.32 6.32 6.40 6.60
R: -2.49 -2.48 -1.38 -1.33 -0.94 -0.78 -0.73 -0.10 4.94 4.97 5.25 5.57 6.01 6.14 6.15 6.33
T: -2.37 -2.32 -1.41 -1.33 -1.16 -1.12 -0.76 -0.04 4.99 5.25 5.45 5.74 6.25 6.34 6.43 6.63
U: -2.49 -2.46 -1.41 -1.31 -0.97 -0.75 -0.73 -0.09 4.88 5.09 5.32 5.59 5.81 5.95 6.30 6.32
V: -2.49 -2.49 -1.45 -1.32 -0.90 -0.71 -0.55 -0.13 4.89 4.89 4.97 5.53 5.81 6.00 6.36 6.86
0.5 of the way from Γ to X: -2.50 -2.48 -1.56 -1.38 -1.24 -0.78 -0.74 -0.06 4.93 5.31 5.54 5.75 5.88 6.25 6.37 6.79
0.5 of the way from Y to Γ: -2.48 -2.37 -1.81 -1.48 -1.35 -1.17 -0.64 -0.03 5.21 5.40 5.93 6.04 6.12 6.34 6.59 6.78
0.5 of the way from Γ to Z: -2.45 -2.33 -1.63 -1.43 -1.34 -1.03 -0.66 -0.05 5.13 5.16 5.80 6.01 6.20 6.34 6.44 6.67
0.5 of the way from R to Γ: -2.44 -2.41 -1.53 -1.35 -1.21 -0.94 -0.61 -0.12 4.94 5.42 5.56 5.59 5.89 6.20 6.33 6.47
0.5 of the way from Γ to T: -2.43 -2.34 -1.60 -1.42 -1.36 -1.11 -0.57 -0.10 5.09 5.23 5.78 5.96 6.24 6.37 6.40 6.68
0.5 of the way from U to Γ: -2.44 -2.42 -1.55 -1.34 -1.22 -0.84 -0.68 -0.10 5.00 5.28 5.51 5.72 6.00 6.15 6.35 6.38
0.5 of the way from Γ to V: -2.50 -2.48 -1.54 -1.36 -1.22 -0.94 -0.64 -0.06 5.04 5.25 5.45 5.67 5.97 6.26 6.40 6.77
The density of states per eV and atom, smeared by 0.1 eV, against the energy in eV from the valence top. An orbital's share counts only what lies in the atoms' spheres. Energies with no states are left out. Columns: total, B s, B p, O p, F p, Sn s, Sn p.
-8.0: 0.46 0.05 0.02 0.01 0.26 0.02 0.00
-7.8: 0.28 0.03 0.01 0.01 0.15 0.01 0.00
-7.6: 0.36 0.01 0.02 0.03 0.17 0.04 0.01
-7.4: 0.30 0.01 0.02 0.02 0.14 0.03 0.00
-7.2: 0.17 0.00 0.02 0.01 0.08 0.01 0.00
-7.0: 0.57 0.00 0.07 0.05 0.30 0.02 0.01
-6.8: 0.71 0.01 0.10 0.07 0.39 0.01 0.01
-6.6: 0.61 0.00 0.08 0.04 0.36 0.01 0.01
-6.4: 0.39 0.00 0.04 0.01 0.24 0.01 0.00
-6.2: 0.57 0.00 0.06 0.01 0.36 0.02 0.01
-6.0: 0.69 0.00 0.07 0.02 0.45 0.02 0.01
-5.8: 0.46 0.00 0.05 0.01 0.30 0.01 0.00
-5.6: 0.24 0.00 0.02 0.01 0.15 0.01 0.00
-5.4: 0.16 0.00 0.01 0.01 0.09 0.01 0.00
-5.2: 0.21 0.00 0.01 0.01 0.13 0.01 0.01
-5.0: 0.62 0.00 0.01 0.03 0.40 0.01 0.01
-4.8: 0.52 0.00 0.01 0.02 0.35 0.01 0.01
-4.6: 0.71 0.00 0.01 0.01 0.49 0.01 0.02
-4.4: 0.82 0.00 0.01 0.02 0.58 0.01 0.02
-4.2: 0.85 0.00 0.01 0.03 0.61 0.01 0.01
-4.0: 1.04 0.00 0.01 0.03 0.76 0.00 0.01
-3.8: 0.87 0.00 0.00 0.02 0.66 0.00 0.01
-3.6: 0.80 0.00 0.00 0.02 0.62 0.01 0.01
-3.4: 0.87 0.00 0.01 0.03 0.68 0.00 0.01
-3.2: 1.05 0.00 0.01 0.04 0.82 0.00 0.00
-3.0: 1.31 0.00 0.01 0.06 1.03 0.00 0.00
-2.8: 1.62 0.00 0.01 0.10 1.25 0.01 0.01
-2.6: 1.22 0.00 0.01 0.07 0.95 0.01 0.01
-2.4: 0.59 0.00 0.00 0.04 0.46 0.00 0.00
-2.2: 0.05 0.00 0.00 0.00 0.04 0.00 0.00
-2.0: 0.01 0.00 0.00 0.00 0.00 0.00 0.00
-1.8: 0.02 0.00 0.00 0.00 0.00 0.00 0.00
-1.6: 0.15 0.00 0.00 0.05 0.04 0.01 0.00
-1.4: 0.58 0.00 0.00 0.27 0.15 0.02 0.01
-1.2: 0.30 0.00 0.00 0.09 0.08 0.03 0.01
-1.0: 0.27 0.00 0.00 0.02 0.08 0.06 0.01
-0.8: 0.32 0.00 0.00 0.03 0.09 0.07 0.02
-0.6: 0.26 0.00 0.00 0.01 0.07 0.06 0.02
-0.4: 0.03 0.00 0.00 0.00 0.01 0.01 0.00
-0.2: 0.16 0.00 0.00 0.01 0.04 0.05 0.01
0.0: 0.21 0.00 0.00 0.02 0.05 0.06 0.02
0.2: 0.01 0.00 0.00 0.00 0.00 0.00 0.00
4.6: 0.02 0.00 0.00 0.00 0.00 0.00 0.01
4.8: 0.12 0.00 0.00 0.00 0.01 0.00 0.05
5.0: 0.30 0.00 0.00 0.00 0.02 0.01 0.12
5.2: 0.31 0.00 0.00 0.00 0.03 0.01 0.12
5.4: 0.19 0.00 0.00 0.00 0.02 0.00 0.08
5.6: 0.27 0.00 0.00 0.00 0.02 0.00 0.11
5.8: 0.42 0.00 0.00 0.00 0.04 0.01 0.18
6.0: 0.38 0.00 0.00 0.00 0.04 0.00 0.17
6.2: 0.39 0.00 0.00 0.00 0.04 0.00 0.18
6.4: 0.38 0.00 0.00 0.00 0.04 0.00 0.18
6.6: 0.18 0.00 0.00 0.00 0.02 0.00 0.08
6.8: 0.15 0.00 0.00 0.00 0.01 0.00 0.07
7.0: 0.22 0.00 0.00 0.00 0.02 0.01 0.09
7.2: 0.19 0.00 0.00 0.00 0.02 0.01 0.08
7.4: 0.15 0.00 0.00 0.00 0.02 0.01 0.06
7.6: 0.18 0.00 0.00 0.01 0.02 0.01 0.07
7.8: 0.19 0.00 0.00 0.00 0.03 0.01 0.08
8.0: 0.16 0.00 0.00 0.00 0.02 0.01 0.07
8.2: 0.03 0.00 0.00 0.00 0.00 0.00 0.01
8.4: 0.08 0.00 0.00 0.00 0.01 0.00 0.04
8.6: 0.17 0.00 0.00 0.00 0.02 0.01 0.08
8.8: 0.11 0.00 0.00 0.00 0.01 0.00 0.05
9.0: 0.02 0.00 0.00 0.00 0.00 0.00 0.01
9.4: 0.01 0.00 0.00 0.00 0.00 0.00 0.00
9.8: 0.03 0.00 0.00 0.00 0.00 0.00 0.00
10.0: 0.12 0.00 0.00 0.00 0.01 0.00 0.01
10.2: 0.12 0.00 0.00 0.00 0.01 0.00 0.01
10.4: 0.09 0.00 0.00 0.00 0.01 0.00 0.01
10.6: 0.10 0.00 0.00 0.00 0.01 0.00 0.01
10.8: 0.11 0.00 0.00 0.00 0.01 0.00 0.01
11.0: 0.16 0.00 0.00 0.00 0.01 0.00 0.01
11.2: 0.31 0.00 0.01 0.00 0.03 0.00 0.02
11.4: 0.28 0.00 0.01 0.00 0.02 0.00 0.02
11.6: 0.40 0.00 0.02 0.00 0.03 0.00 0.02
11.8: 0.40 0.00 0.03 0.00 0.03 0.00 0.02
12.0: 0.47 0.00 0.04 0.01 0.04 0.00 0.02
12.2: 0.45 0.00 0.04 0.01 0.04 0.00 0.02
12.4: 0.43 0.01 0.04 0.00 0.04 0.00 0.02
12.6: 0.51 0.01 0.05 0.01 0.05 0.00 0.03
12.8: 0.49 0.01 0.06 0.01 0.05 0.00 0.02
13.0: 0.44 0.01 0.06 0.01 0.05 0.00 0.02
13.2: 0.43 0.01 0.06 0.01 0.05 0.00 0.02
13.4: 0.48 0.01 0.06 0.01 0.05 0.00 0.02
13.6: 0.44 0.01 0.06 0.01 0.05 0.00 0.02
13.8: 0.56 0.01 0.07 0.01 0.06 0.00 0.02
14.0: 0.43 0.01 0.05 0.01 0.04 0.00 0.02

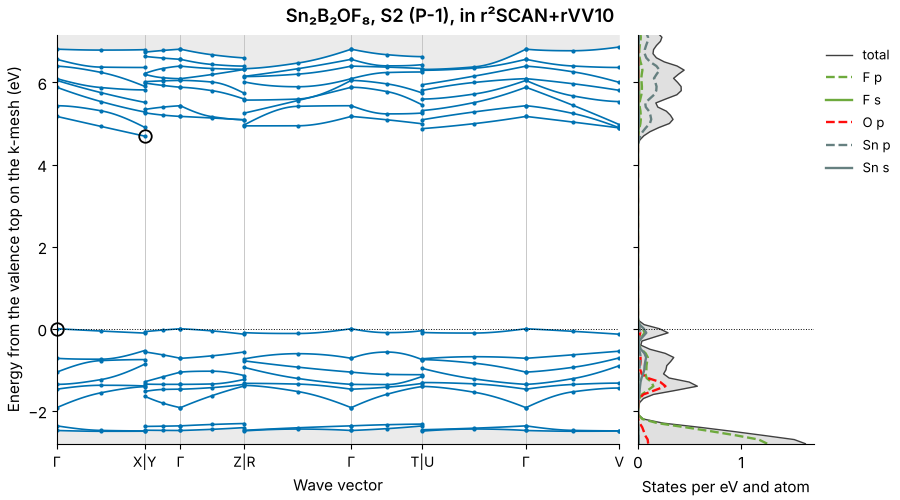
Bands and density of states of S2, in its cell of 26 atoms. The gap is 4.69 eV and indirect. The valence top lies at Γ with most weight on Sn s, and the conduction bottom at X with most on Sn p. Dots are calculated levels and lines join them in order of energy; only 16 bands round the valence top were kept, and any others lie in the grey areas. Rings mark the band edges.

S23, an ordered state, has 26 atoms in the cell that was calculated.
Relaxed:
P21; a 6.753, b 7.428, c 7.068, α 90.0, β 102.8, γ 90.0
Sn 2a 0.631 0.481 0.443
Sn 2a 0.380 0.418 0.925
B 2a 0.913 0.005 0.514
B 2a 0.920 0.520 0.127
O 2a 0.908 0.492 0.328
F 2a 0.787 0.852 0.505
F 2a 0.864 0.701 0.068
F 2a 0.879 0.999 0.891
F 2a 0.017 0.515 0.659
F 2a 0.205 0.658 0.469
F 2a 0.212 0.905 0.997
F 2a 0.479 0.153 0.808
F 2a 0.498 0.301 0.206
Sn has 3 or 4 O/F at 2.15–2.48 Å; B has 4 O/F at 1.39–1.45 Å.
By those neighbours, the Sn polyhedra share corners with one another and form chains; the B polyhedra share corners with one another and form isolated groups. All the bonds between cations and anions together form sheets.
Volume 13.30 Å³/atom. Energy +7.5 meV/atom above DFT's lowest, where the learned potential had +4.9 above its own lowest of these.
On the final k-mesh, 4×4×3, the largest force is 0.015 eV/Å.
The gap is 4.44 eV, and the smallest direct one 4.61 eV.
The valence top lies at Z, and is 43% F p, 39% Sn s, 11% Sn p and 5% O p, 2-fold degenerate or nearly so. Its inverse masses along x, y and z, as a mean over those bands, are 0.63, 0.23 and 1.07 per electron mass.
The conduction bottom lies at Y_2, and is 74% Sn p, 11% F p and 8% F s. Its inverse masses along x, y and z are 0.39, 0.97 and 0.92 per electron mass.
The relaxation and the bands in r²SCAN+rVV10 took 784 s on 60 CPU cores (Intel(R) Xeon(R) Processor).
In our DFT code, on that code's own k-mesh, r²SCAN without rVV10 gives a gap of 4.51 eV and the hybrid with 36.0% exact exchange 6.97 eV. That share is 1/ε∞, with ε∞ = 2.78 from r²SCAN's linear response for S1, since this one's own ε∞ wasn't calculated. Adding the shift gives 6.91 eV.

S278, an ordered state, has 13 atoms in the cell that was calculated.
Relaxed:
P1; a 4.849, b 5.078, c 7.322, α 102.4, β 97.0, γ 95.9
Sn 0.888 0.569 0.271
Sn 0.538 0.713 0.701
B 0.902 0.281 0.624
B 0.258 0.127 0.089
O 0.789 0.468 0.527
F 0.805 0.316 0.801
F 0.299 0.697 0.431
F 0.512 0.053 0.154
F 0.811 0.001 0.529
F 0.200 0.308 0.649
F 0.299 0.380 0.044
F 0.088 0.160 0.241
F 0.110 0.927 0.939
Sn has 3 O/F at 2.14–2.42 Å (uncounted ones from 2.51); B has 4 O/F at 1.38–1.45 Å.
By those neighbours, the Sn polyhedra share corners with one another and form chains; no two B share an anion. All the bonds between cations and anions together form chains.
Volume 13.33 Å³/atom. Energy +20.8 meV/atom above DFT's lowest, where the learned potential had +16.1 above its own lowest of these.
On the final k-mesh, 5×5×4, the largest force is 0.011 eV/Å.
The gap is 4.92 eV, and direct.
The valence top lies at Z, and is 34% Sn s, 25% F p, 20% O p and 17% Sn p. Its inverse masses along x, y and z are 0.02, 0.13 and 0.26 per electron mass.
The conduction bottom lies at Z, and is 73% Sn p, 10% F s and 10% F p. Its inverse masses along x, y and z are 0.85, 1.49 and 0.24 per electron mass.
The relaxation and the bands in r²SCAN+rVV10 took 8.6 CPU core-hours.
In our DFT code, on that code's own k-mesh, r²SCAN without rVV10 gives a gap of 4.95 eV and the hybrid with 37.9% exact exchange 7.60 eV. That share is 1/ε∞, with ε∞ = 2.64 from r²SCAN's linear response for this state. Adding the shift gives 7.57 eV.
The r²SCAN and hybrid runs together took 0.6 CPU core-hours.

S280, an ordered state of polymorph S278, has 26 atoms in the cell that was calculated.
Relaxed:
P1; a 5.174, b 8.237, c 9.323, α 66.6, β 80.5, γ 73.5
Sn 0.396 0.587 0.693
Sn 0.257 0.633 0.079
Sn 0.407 0.086 0.194
Sn 0.266 0.133 0.577
B 0.684 0.774 0.854
B 0.926 0.158 0.921
B 0.694 0.275 0.352
B 0.902 0.657 0.426
O 0.506 0.666 0.864
O 0.518 0.165 0.364
F 0.623 0.829 0.984
F 0.302 0.373 0.066
F 0.103 0.270 0.875
F 0.964 0.675 0.863
F 0.672 0.434 0.214
F 0.697 0.237 0.836
F 0.841 0.126 0.084
F 0.076 0.498 0.412
F 0.641 0.324 0.485
F 0.303 0.876 0.561
F 0.030 0.798 0.369
F 0.976 0.181 0.354
F 0.672 0.930 0.713
F 0.665 0.703 0.354
F 0.832 0.618 0.592
F 0.057 0.989 0.910
Sn has 3 O/F at 2.13–2.47 Å; B has 4 O/F at 1.37–1.46 Å.
By those neighbours, the Sn polyhedra share corners with one another and form chains; no two B share an anion. All the bonds between cations and anions together form chains.
Volume 13.43 Å³/atom. Energy +23.2 meV/atom above DFT's lowest, where the learned potential had +16.1 above its own lowest of these.
On the final k-mesh, 5×3×3, the largest force is 0.042 eV/Å.
The gap is 4.88 eV, and direct.
The valence top lies at X, and is 35% Sn s, 29% F p, 17% O p and 16% Sn p. Its inverse masses along x, y and z are 0.28, 0.14 and -0.01 per electron mass.
The conduction bottom lies at X, and is 71% Sn p, 12% F p and 9% F s. Its inverse masses along x, y and z are 1.45, 0.37 and 0.53 per electron mass.
The relaxation and the bands in r²SCAN+rVV10 took 12.07 CPU core-hours.
In our DFT code, on that code's own k-mesh, r²SCAN without rVV10 gives a gap of 4.92 eV and the hybrid with 37.9% exact exchange 7.56 eV. That share is 1/ε∞, with ε∞ = 2.64 from r²SCAN's linear response for this state. Adding the shift gives 7.52 eV.
The r²SCAN and hybrid runs together took 1.45 CPU core-hours.

S286, an ordered state of polymorph S287, has 13 atoms in the cell that was calculated.
Relaxed:
P1; a 4.753, b 5.098, c 7.805, α 71.3, β 81.2, γ 88.5
Sn 0.963 0.275 0.153
Sn 0.302 0.076 0.566
B 0.654 0.448 0.758
B 0.350 0.658 0.218
O 0.233 0.388 0.315
F 0.734 0.093 0.422
F 0.501 0.473 0.607
F 0.712 0.708 0.765
F 0.907 0.313 0.729
F 0.484 0.290 0.918
F 0.256 0.750 0.047
F 0.251 0.859 0.308
F 0.652 0.670 0.195
Sn has 2 or 3 O/F at 2.14–2.39 Å; B has 4 O/F at 1.38–1.45 Å.
By those neighbours, the Sn polyhedra share corners with one another and form chains; no two B share an anion. All the bonds between cations and anions together form chains.
Volume 13.61 Å³/atom. Energy +24.7 meV/atom above DFT's lowest, where the learned potential had +16.3 above its own lowest of these.
On the final k-mesh, 5×5×3, the largest force is 0.017 eV/Å.
The gap is 5.01 eV, and direct to within 0.005 eV.
The valence top lies at k = (0.000, -0.400, 0.333) in the calculated cell's axes, and is 33% Sn s, 28% F p, 18% O p and 17% Sn p. Its inverse masses along x, y and z are 0.05, 0.21 and 0.20 per electron mass.
The conduction bottom lies at X, and is 71% Sn p, 13% F p and 8% F s. Its inverse masses along x, y and z are 0.47, 1.42 and -0.24 per electron mass.
The relaxation and the bands in r²SCAN+rVV10 took 5.84 CPU core-hours.
In our DFT code, on that code's own k-mesh, r²SCAN without rVV10 gives a gap of 5.09 eV and the hybrid with 38.5% exact exchange 7.81 eV. That share is 1/ε∞, with ε∞ = 2.60 from r²SCAN's linear response for this state. Adding the shift gives 7.73 eV.
The r²SCAN and hybrid runs together took 0.36 CPU core-hours.

S287, an ordered state, has 13 atoms in the cell that was calculated.
Relaxed:
P1; a 4.782, b 5.157, c 7.664, α 107.9, β 97.2, γ 92.9
Sn 0.030 0.375 0.145
Sn 0.687 0.559 0.563
B 0.649 0.812 0.215
B 0.350 0.109 0.764
O 0.765 0.639 0.313
F 0.260 0.449 0.417
F 0.749 0.098 0.307
F 0.134 0.908 0.747
F 0.349 0.799 0.193
F 0.522 0.000 0.620
F 0.741 0.742 0.040
F 0.521 0.167 0.935
F 0.244 0.342 0.742
Sn has 2 or 3 O/F at 2.14–2.38 Å; B has 4 O/F at 1.38–1.45 Å.
By those neighbours, the Sn polyhedra share corners with one another and form chains; no two B share an anion. All the bonds between cations and anions together form chains.
Volume 13.66 Å³/atom. Energy +25.1 meV/atom above DFT's lowest, where the learned potential had +16.3 above its own lowest of these.
On the final k-mesh, 5×5×3, the largest force is 0.016 eV/Å.
The gap is 4.98 eV, and the smallest direct one 5.00 eV.
The valence top lies at k = (0.000, -0.400, 0.333) in the calculated cell's axes, and is 33% Sn s, 29% F p, 18% O p and 17% Sn p. Its inverse masses along x, y and z are 0.05, 0.24 and 0.19 per electron mass.
The conduction bottom lies at X, and is 70% Sn p, 14% F p and 8% F s. Its inverse masses along x, y and z are 0.46, 1.40 and -0.06 per electron mass.
The relaxation and the bands in r²SCAN+rVV10 took 3.18 CPU core-hours.
In our DFT code, on that code's own k-mesh, r²SCAN without rVV10 gives a gap of 5.01 eV and the hybrid with 38.5% exact exchange 7.75 eV. That share is 1/ε∞, with ε∞ = 2.60 from r²SCAN's linear response for this state. Adding the shift gives 7.72 eV.
The r²SCAN and hybrid runs together took 0.74 CPU core-hours.

S3, an ordered state of polymorph F1, has 26 atoms in the cell that was calculated.
Its relaxation, from the learned potential's structure, with the volume in Å³/atom, the pressure in GPa, the largest force in eV/Å and the energy in meV/atom above the last step's:
13.695 +0.83 0.303 +1.81
13.423 +1.24 0.313 +1.33
13.297 +0.14 0.070 +0.12
13.329 -0.14 0.053 +0.14
13.343 -0.02 0.015 0.00
Relaxed:
P1; a 6.659, b 6.956, c 8.736, α 108.8, β 90.9, γ 113.3
Sn 0.772 0.979 0.171
Sn 0.786 0.336 0.619
Sn 0.191 0.998 0.813
Sn 0.235 0.706 0.369
B 0.703 0.341 0.085
B 0.423 0.216 0.265
B 0.251 0.633 0.897
B 0.537 0.758 0.722
O 0.573 0.174 0.156
O 0.385 0.801 0.831
F 0.760 0.560 0.192
F 0.896 0.307 0.054
F 0.542 0.335 0.430
F 0.252 0.013 0.262
F 0.064 0.675 0.936
F 0.177 0.414 0.780
F 0.419 0.644 0.556
F 0.618 0.619 0.762
F 0.326 0.341 0.224
F 0.579 0.903 0.358
F 0.938 0.263 0.396
F 0.583 0.304 0.935
F 0.991 0.667 0.614
F 0.713 0.955 0.730
F 0.329 0.011 0.595
F 0.368 0.649 0.039
Sn has 3 or 4 O/F at 2.13–2.55 Å (uncounted ones from 2.62); B has 4 O/F at 1.38–1.47 Å.
By those neighbours, the Sn polyhedra share corners with one another and form chains; the B polyhedra share corners with one another and form isolated groups. All the bonds between cations and anions together form sheets.

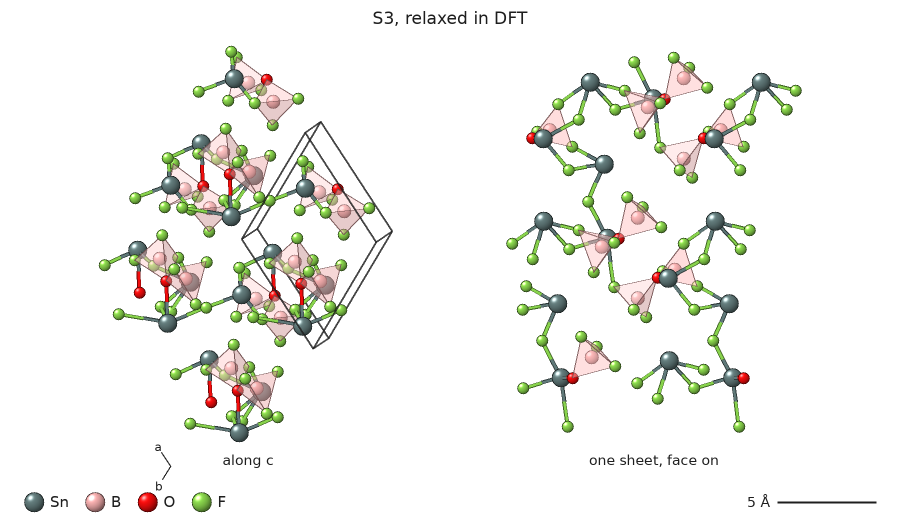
S3, relaxed in DFT, seen along c (left) and as one sheet, face on (right), with its conventional cell outlined. Polyhedra are drawn round B.

Volume 13.34 Å³/atom. Energy +4.0 meV/atom above DFT's lowest, where the learned potential had +0.9 above its own lowest of these.
On the final k-mesh, 4×4×3, the largest force is 0.014 eV/Å.
The gap is 4.89 eV, and the smallest direct one 5.01 eV.
The valence top lies at k = (0.000, 0.250, 0.333) in the calculated cell's axes, and is 40% Sn s, 38% F p, 12% Sn p and 8% O p. Its inverse masses along x, y and z are 0.50, 0.10 and 0.27 per electron mass.
The conduction bottom lies at R_2, and is 70% Sn p, 13% F p and 8% F s. Its inverse masses along x, y and z are 1.04, 0.79 and 0.43 per electron mass.
The relaxation and the bands in r²SCAN+rVV10 took 10.37 CPU core-hours.
In our DFT code, on that code's own k-mesh, r²SCAN without rVV10 gives a gap of 5.10 eV and the hybrid with 37.9% exact exchange 7.72 eV. That share is 1/ε∞, with ε∞ = 2.64 from r²SCAN's linear response for this state. Adding the shift gives 7.51 eV.
The r²SCAN and hybrid runs together took 0.4 CPU core-hours.
The bands nearest the valence top, in eV from it:
Γ: -1.26 -0.33 -0.21 -0.11 5.32 5.62 5.69 5.93
X: -1.19 -0.77 -0.24 -0.01 5.46 5.59 5.80 5.89
Y: -0.77 -0.71 -0.33 -0.09 5.02 5.63 5.78 5.92
Z: -0.76 -0.59 -0.21 -0.07 5.24 5.34 5.70 5.94
R_2: -0.93 -0.36 -0.31 -0.12 4.89 5.13 5.69 5.96
T_2: -1.08 -0.47 -0.19 -0.11 5.07 5.33 5.63 5.79
U_2: -0.81 -0.61 -0.19 -0.02 5.10 5.42 5.75 5.98
V_2: -0.74 -0.62 -0.36 -0.19 5.17 5.34 5.91 5.98
0.5 of the way from Γ to X: -1.25 -0.52 -0.23 -0.04 5.40 5.56 5.76 6.00
0.5 of the way from Y to Γ: -1.24 -0.40 -0.25 -0.12 5.17 5.62 5.69 5.95
0.5 of the way from Γ to Z: -1.23 -0.30 -0.27 -0.09 5.25 5.55 5.68 5.82
0.5 of the way from R_2 to Γ: -1.25 -0.31 -0.22 -0.20 5.16 5.39 5.71 5.90
0.5 of the way from Γ to T_2: -1.27 -0.40 -0.24 -0.08 5.21 5.58 5.67 5.95
0.5 of the way from U_2 to Γ: -1.27 -0.35 -0.21 -0.08 5.22 5.51 5.75 5.88
0.5 of the way from Γ to V_2: -1.29 -0.54 -0.27 -0.03 5.22 5.60 5.81 6.01
The density of states per eV and atom, smeared by 0.1 eV, against the energy in eV from the valence top. An orbital's share counts only what lies in the atoms' spheres. Energies with no states are left out. Columns: total, B s, B p, O p, F p, Sn s, Sn p.
-8.0: 0.43 0.06 0.02 0.02 0.24 0.01 0.00
-7.8: 0.27 0.03 0.01 0.01 0.15 0.01 0.00
-7.6: 0.27 0.01 0.02 0.03 0.12 0.02 0.00
-7.4: 0.33 0.01 0.03 0.03 0.15 0.03 0.00
-7.2: 0.27 0.00 0.03 0.03 0.13 0.02 0.00
-7.0: 0.57 0.00 0.07 0.06 0.29 0.02 0.01
-6.8: 0.54 0.00 0.07 0.04 0.31 0.01 0.00
-6.6: 0.57 0.00 0.07 0.03 0.34 0.01 0.00
-6.4: 0.58 0.00 0.06 0.02 0.36 0.02 0.01
-6.2: 0.56 0.00 0.06 0.01 0.35 0.02 0.01
-6.0: 0.52 0.00 0.06 0.02 0.33 0.01 0.01
-5.8: 0.45 0.00 0.05 0.02 0.28 0.01 0.00
-5.6: 0.29 0.00 0.02 0.01 0.17 0.02 0.00
-5.4: 0.14 0.00 0.01 0.00 0.08 0.01 0.00
-5.2: 0.33 0.00 0.01 0.01 0.20 0.01 0.01
-5.0: 0.41 0.00 0.01 0.02 0.26 0.01 0.01
-4.8: 0.48 0.00 0.01 0.02 0.31 0.01 0.01
-4.6: 0.71 0.00 0.01 0.02 0.48 0.01 0.02
-4.4: 0.85 0.00 0.01 0.03 0.59 0.01 0.02
-4.2: 0.94 0.00 0.01 0.03 0.67 0.00 0.02
-4.0: 0.88 0.00 0.01 0.03 0.64 0.00 0.01
-3.8: 0.92 0.00 0.01 0.02 0.69 0.00 0.01
-3.6: 0.70 0.00 0.00 0.02 0.53 0.00 0.01
-3.4: 0.87 0.00 0.00 0.02 0.67 0.00 0.01
-3.2: 1.40 0.00 0.01 0.04 1.10 0.00 0.01
-3.0: 1.47 0.00 0.01 0.05 1.16 0.00 0.01
-2.8: 1.53 0.00 0.01 0.07 1.21 0.00 0.00
-2.6: 1.25 0.00 0.01 0.11 0.94 0.00 0.01
-2.4: 0.60 0.00 0.00 0.06 0.44 0.00 0.00
-2.2: 0.03 0.00 0.00 0.00 0.02 0.00 0.00
-2.0: 0.01 0.00 0.00 0.00 0.00 0.00 0.00
-1.8: 0.15 0.00 0.00 0.07 0.05 0.00 0.00
-1.6: 0.25 0.00 0.00 0.11 0.07 0.01 0.00
-1.4: 0.24 0.00 0.00 0.10 0.06 0.02 0.00
-1.2: 0.25 0.00 0.00 0.11 0.06 0.02 0.00
-1.0: 0.12 0.00 0.00 0.01 0.03 0.03 0.00
-0.8: 0.13 0.00 0.00 0.01 0.04 0.03 0.01
-0.6: 0.20 0.00 0.00 0.01 0.06 0.05 0.01
-0.4: 0.30 0.00 0.00 0.01 0.09 0.08 0.02
-0.2: 0.42 0.00 0.00 0.02 0.13 0.11 0.03
0.0: 0.22 0.00 0.00 0.01 0.06 0.06 0.02
0.2: 0.01 0.00 0.00 0.00 0.00 0.00 0.00
4.8: 0.01 0.00 0.00 0.00 0.00 0.00 0.00
5.0: 0.13 0.00 0.00 0.00 0.01 0.00 0.05
5.2: 0.26 0.00 0.00 0.00 0.02 0.00 0.10
5.4: 0.25 0.00 0.00 0.00 0.02 0.00 0.10
5.6: 0.31 0.00 0.00 0.00 0.02 0.00 0.13
5.8: 0.36 0.00 0.00 0.00 0.03 0.00 0.16
6.0: 0.39 0.00 0.00 0.01 0.03 0.00 0.17

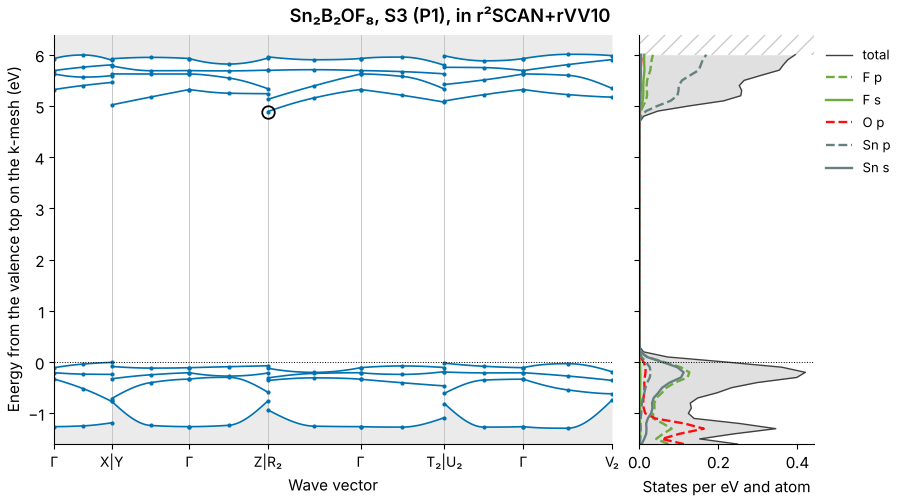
Bands and density of states of S3, in its cell of 26 atoms. The gap is 4.89 eV and indirect. The valence top lies at k = (0.00, 0.25, 0.33) in the calculated cell's axes with most weight on Sn s, and the conduction bottom at R₂ with most on Sn p. Dots are calculated levels and lines join them in order of energy; only 8 bands round the valence top were kept, and any others lie in the grey areas. A ring marks the conduction bottom. The density of states is known only up to 6.0 eV, and is hatched above.

S4, an ordered state, has 26 atoms in the cell that was calculated.
Its relaxation, from the learned potential's structure, with the volume in Å³/atom, the pressure in GPa, the largest force in eV/Å and the energy in meV/atom above the last step's:
13.151 +0.86 0.334 +2.60
12.890 +1.31 0.342 +1.86
12.640 +0.18 0.077 +0.24
12.669 -0.10 0.088 +0.36
12.708 -0.10 0.036 +0.07
12.647 -0.01 0.024 0.00
Relaxed:
P1; a 4.564, b 6.691, c 11.488, α 87.6, β 84.7, γ 70.3
Sn 0.734 0.590 0.628
Sn 0.109 0.926 0.813
Sn 0.729 0.087 0.125
Sn 0.030 0.415 0.314
B 0.544 0.107 0.590
B 0.440 0.393 0.926
B 0.534 0.606 0.091
B 0.443 0.891 0.427
O 0.562 0.912 0.537
O 0.557 0.411 0.037
F 0.665 0.382 0.831
F 0.306 0.163 0.686
F 0.630 0.794 0.775
F 0.225 0.687 0.678
F 0.380 0.198 0.931
F 0.481 0.279 0.512
F 0.829 0.082 0.638
F 0.166 0.561 0.906
F 0.663 0.886 0.331
F 0.304 0.661 0.186
F 0.662 0.288 0.273
F 0.233 0.182 0.179
F 0.393 0.694 0.432
F 0.479 0.778 0.013
F 0.826 0.579 0.139
F 0.162 0.056 0.408
Sn has 3 to 5 O/F at 2.14–2.56 Å (uncounted ones from 2.65); B has 4 O/F at 1.39–1.45 Å.
By those neighbours, the Sn polyhedra share corners and edges with one another and form isolated groups and chains; the B polyhedra share corners with one another and form isolated groups. All the bonds between cations and anions together form sheets.

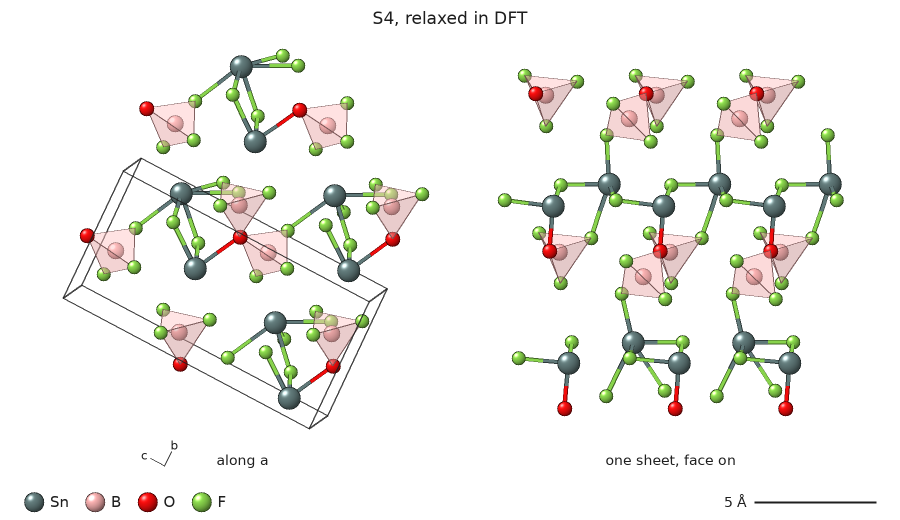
S4, relaxed in DFT, seen along a (left) and as one sheet, face on (right), with its conventional cell outlined. Polyhedra are drawn round B.

Volume 12.65 Å³/atom. Energy 0.0 meV/atom above DFT's lowest, where the learned potential had +1.4 above its own lowest of these.
On the final k-mesh, 6×4×2, the largest force is 0.028 eV/Å.
The gap is 4.71 eV, and the smallest direct one 4.82 eV.
The valence top lies at V, and is 42% F p, 38% Sn s, 10% Sn p and 8% O p. Its inverse masses along x, y and z are 0.22, 0.44 and 1.08 per electron mass.
The conduction bottom lies at k = (0.333, 0.000, 0.500) in the calculated cell's axes, and is 72% Sn p, 11% F p, 8% F s and 4% Sn s. Its inverse masses along x, y and z are 0.63, 0.42 and 1.18 per electron mass.
The relaxation and the bands in r²SCAN+rVV10 took 9.58 CPU core-hours.
In our DFT code, on that code's own k-mesh, r²SCAN without rVV10 gives a gap of 4.79 eV and the hybrid with 35.8% exact exchange 7.26 eV. That share is 1/ε∞, with ε∞ = 2.80 from r²SCAN's linear response for this state. Adding the shift gives 7.18 eV.
The r²SCAN and hybrid runs together took 1.1 CPU core-hours.
The bands nearest the valence top, in eV from it:
Γ: -1.38 -1.07 -0.80 0.00 4.93 5.22 5.74 6.27
X: -1.39 -1.35 -0.30 -0.27 5.05 5.15 5.97 5.97
Y: -1.17 -1.17 -0.28 -0.27 4.95 5.02 5.80 5.81
Z: -0.86 -0.69 -0.31 -0.25 4.90 5.09 5.26 5.44
R: -0.89 -0.84 -0.24 -0.11 4.86 4.91 5.39 5.61
T: -0.89 -0.81 -0.25 -0.14 4.87 5.10 5.28 5.34
U: -0.82 -0.75 -0.31 -0.21 4.76 4.99 5.45 5.53
V: -1.23 -1.07 -0.62 0.00 4.82 5.37 5.54 5.78
0.5 of the way from Γ to X: -1.40 -1.27 -0.57 -0.08 4.98 5.20 5.80 6.16
0.5 of the way from Y to Γ: -1.36 -1.08 -0.60 -0.07 4.95 5.09 5.76 6.10
0.5 of the way from Γ to Z: -1.20 -0.91 -0.56 -0.14 4.98 5.13 5.57 5.79
0.5 of the way from R to Γ: -1.18 -1.00 -0.47 -0.10 4.79 5.34 5.58 5.76
0.5 of the way from Γ to T: -1.19 -0.88 -0.60 -0.08 4.86 5.28 5.58 5.72
0.5 of the way from U to Γ: -1.19 -0.93 -0.60 -0.08 4.79 5.24 5.64 5.78
0.5 of the way from Γ to V: -1.34 -1.24 -0.32 -0.26 4.99 5.16 5.67 6.01
The density of states per eV and atom, smeared by 0.1 eV, against the energy in eV from the valence top. An orbital's share counts only what lies in the atoms' spheres. Energies with no states are left out. Columns: total, B s, B p, O p, F p, Sn s, Sn p.
-8.0: 0.39 0.05 0.01 0.01 0.22 0.01 0.00
-7.8: 0.31 0.04 0.01 0.01 0.17 0.01 0.00
-7.6: 0.24 0.01 0.02 0.02 0.11 0.02 0.00
-7.4: 0.40 0.01 0.03 0.04 0.18 0.04 0.00
-7.2: 0.21 0.00 0.02 0.02 0.10 0.02 0.00
-7.0: 0.44 0.00 0.05 0.04 0.23 0.02 0.00
-6.8: 0.74 0.01 0.10 0.06 0.40 0.02 0.01
-6.6: 0.62 0.00 0.08 0.04 0.36 0.01 0.01
-6.4: 0.45 0.00 0.05 0.02 0.27 0.01 0.00
-6.2: 0.54 0.00 0.06 0.01 0.34 0.02 0.00
-6.0: 0.68 0.00 0.07 0.02 0.44 0.02 0.01
-5.8: 0.59 0.00 0.06 0.01 0.38 0.02 0.01
-5.6: 0.29 0.00 0.02 0.01 0.18 0.02 0.01
-5.4: 0.16 0.00 0.01 0.00 0.10 0.01 0.00
-5.2: 0.24 0.00 0.01 0.01 0.15 0.01 0.01
-5.0: 0.62 0.00 0.01 0.02 0.39 0.01 0.01
-4.8: 0.53 0.00 0.01 0.01 0.36 0.00 0.01
-4.6: 0.59 0.00 0.01 0.01 0.41 0.00 0.01
-4.4: 0.66 0.00 0.01 0.01 0.47 0.00 0.01
-4.2: 0.90 0.00 0.01 0.03 0.64 0.00 0.02
-4.0: 1.04 0.00 0.01 0.03 0.76 0.00 0.01
-3.8: 0.85 0.00 0.01 0.02 0.64 0.00 0.01
-3.6: 0.78 0.00 0.00 0.02 0.60 0.00 0.01
-3.4: 0.91 0.00 0.00 0.02 0.71 0.00 0.01
-3.2: 1.08 0.00 0.01 0.04 0.84 0.00 0.01
-3.0: 1.38 0.00 0.01 0.06 1.09 0.00 0.01
-2.8: 1.47 0.00 0.01 0.09 1.14 0.01 0.01
-2.6: 1.28 0.00 0.01 0.09 0.98 0.01 0.01
-2.4: 0.71 0.00 0.00 0.04 0.57 0.00 0.00
-2.2: 0.05 0.00 0.00 0.00 0.04 0.00 0.00
-2.0: 0.01 0.00 0.00 0.00 0.00 0.00 0.00
-1.8: 0.03 0.00 0.00 0.01 0.01 0.01 0.00
-1.6: 0.15 0.00 0.00 0.06 0.04 0.01 0.00
-1.4: 0.57 0.00 0.00 0.27 0.15 0.02 0.01
-1.2: 0.27 0.00 0.00 0.09 0.08 0.03 0.01
-1.0: 0.28 0.00 0.00 0.02 0.09 0.06 0.01
-0.8: 0.23 0.00 0.00 0.01 0.07 0.05 0.02
-0.6: 0.11 0.00 0.00 0.01 0.03 0.02 0.01
-0.4: 0.21 0.00 0.00 0.02 0.05 0.06 0.01
-0.2: 0.32 0.00 0.00 0.02 0.08 0.09 0.02
0.0: 0.13 0.00 0.00 0.01 0.03 0.04 0.01
4.6: 0.02 0.00 0.00 0.00 0.00 0.00 0.01
4.8: 0.20 0.00 0.00 0.00 0.02 0.01 0.08
5.0: 0.25 0.00 0.00 0.00 0.02 0.01 0.10
5.2: 0.28 0.00 0.00 0.00 0.03 0.01 0.11
5.4: 0.22 0.00 0.00 0.00 0.02 0.01 0.09
5.6: 0.23 0.00 0.00 0.00 0.02 0.00 0.10
5.8: 0.28 0.00 0.00 0.00 0.02 0.00 0.12
6.0: 0.32 0.00 0.00 0.00 0.03 0.00 0.14

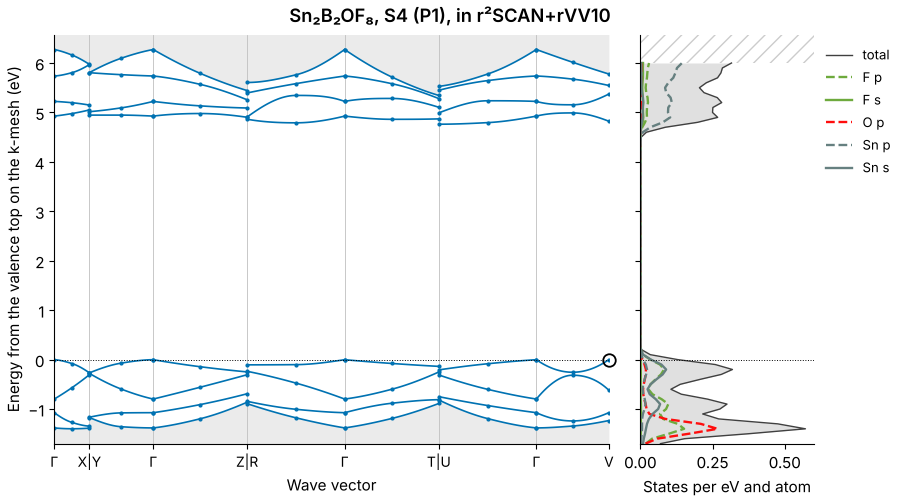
Bands and density of states of S4, in its cell of 26 atoms. The gap is 4.71 eV and indirect. The valence top lies at V with most weight on F p, and the conduction bottom at k = (0.33, 0.00, 0.50) in the calculated cell's axes with most on Sn p. Dots are calculated levels and lines join them in order of energy; only 8 bands round the valence top were kept, and any others lie in the grey areas. A ring marks the valence top. The density of states is known only up to 6.0 eV, and is hatched above.

S42, an ordered state, has 26 atoms in the cell that was calculated.
Relaxed:
P1; a 4.610, b 6.549, c 11.610, α 89.9, β 83.3, γ 89.9
Sn 0.140 0.884 0.177
Sn 0.409 0.386 0.417
Sn 0.700 0.061 0.932
Sn 0.850 0.562 0.661
B 0.985 0.447 0.128
B 0.567 0.950 0.466
B 0.304 0.581 0.947
B 0.247 0.083 0.646
O 0.384 0.103 0.527
O 0.167 0.601 0.066
F 0.761 0.858 0.536
F 0.374 0.376 0.921
F 0.983 0.197 0.660
F 0.568 0.696 0.933
F 0.732 0.054 0.373
F 0.794 0.355 0.057
F 0.424 0.155 0.726
F 0.293 0.515 0.588
F 0.257 0.014 0.006
F 0.146 0.293 0.176
F 0.729 0.944 0.108
F 0.821 0.446 0.486
F 0.126 0.652 0.867
F 0.180 0.878 0.674
F 0.818 0.551 0.221
F 0.407 0.795 0.419
Sn has 3 to 5 O/F at 2.14–2.56 Å (uncounted ones from 2.58); B has 4 O/F at 1.39–1.46 Å.
By those neighbours, the Sn polyhedra share corners with one another and form chains; the B polyhedra share corners with one another and form isolated groups. All the bonds between cations and anions together form sheets.
Volume 13.39 Å³/atom. Energy +10.4 meV/atom above DFT's lowest, where the learned potential had +6.7 above its own lowest of these.
On the final k-mesh, 5×4×2, the largest force is 0.034 eV/Å.
The gap is 4.99 eV, and the smallest direct one 5.14 eV.
The valence top lies at Γ, and is 40% F p, 37% Sn s, 11% Sn p and 10% O p. Its inverse masses along x, y and z are 0.17, 0.46 and 0.17 per electron mass.
The conduction bottom lies at Z, and is 73% Sn p, 12% F p and 9% F s. Its inverse masses along x, y and z are 0.03, -0.25 and 0.14 per electron mass.
The relaxation and the bands in r²SCAN+rVV10 took 8.7 CPU core-hours.
In our DFT code, on that code's own k-mesh, r²SCAN without rVV10 gives a gap of 5.03 eV and the hybrid with 37.9% exact exchange 7.68 eV. That share is 1/ε∞, with ε∞ = 2.64 from r²SCAN's linear response for this state. Adding the shift gives 7.64 eV.
The r²SCAN and hybrid runs together took 0.49 CPU core-hours.

S5, an ordered state, has 26 atoms in the cell that was calculated.
Its relaxation, from the learned potential's structure, with the volume in Å³/atom, the pressure in GPa, the largest force in eV/Å and the energy in meV/atom above the last step's:
13.133 +0.86 0.335 +2.52
12.872 +1.31 0.340 +1.82
12.637 +0.14 0.067 +0.22
12.681 -0.09 0.070 +0.16
12.693 -0.13 0.032 +0.06
12.640 +0.01 0.027 0.00
Relaxed:
P1; a 4.559, b 6.525, c 11.121, α 87.0, β 86.7, γ 84.9
Sn 0.324 0.156 0.108
Sn 0.690 0.268 0.368
Sn 0.834 0.652 0.607
Sn 0.276 0.769 0.865
B 0.275 0.842 0.349
B 0.565 0.703 0.159
B 0.783 0.340 0.849
B 0.072 0.202 0.659
O 0.382 0.860 0.224
O 0.889 0.359 0.724
F 0.392 0.566 0.106
F 0.435 0.960 0.424
F 0.253 0.276 0.283
F 0.760 0.183 0.182
F 0.719 0.809 0.065
F 0.294 0.641 0.397
F 0.978 0.924 0.360
F 0.763 0.588 0.234
F 0.902 0.062 0.609
F 0.938 0.454 0.925
F 0.728 0.773 0.781
F 0.256 0.686 0.681
F 0.221 0.308 0.564
F 0.788 0.138 0.894
F 0.482 0.427 0.857
F 0.278 0.092 0.733
Sn has 3 to 5 O/F at 2.14–2.54 Å; B has 4 O/F at 1.39–1.46 Å.
By those neighbours, the Sn polyhedra share corners and edges with one another and form isolated groups and chains; the B polyhedra share corners with one another and form isolated groups. All the bonds between cations and anions together form sheets.

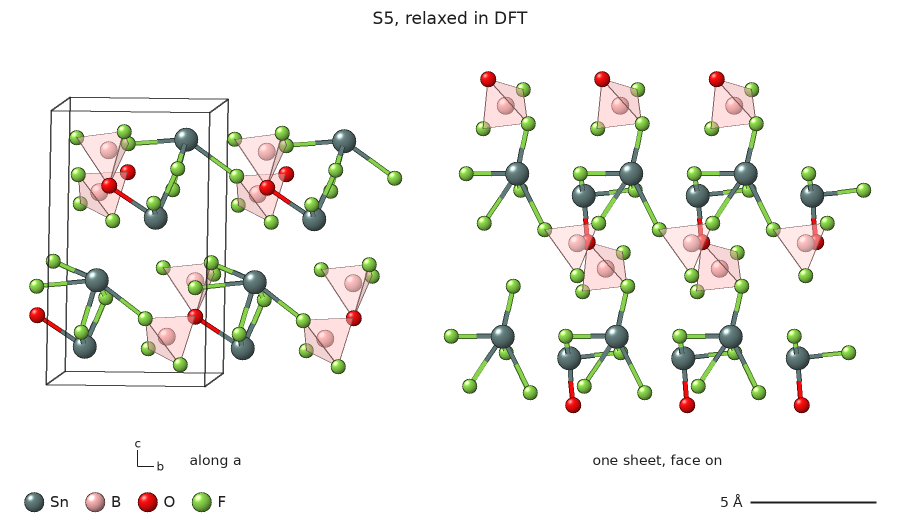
S5, relaxed in DFT, seen along a (left) and as one sheet, face on (right), with its conventional cell outlined. Polyhedra are drawn round B.

Volume 12.64 Å³/atom. Energy +0.1 meV/atom above DFT's lowest, where the learned potential had +1.5 above its own lowest of these.
On the final k-mesh, 5×4×2, the largest force is 0.028 eV/Å.
The gap is 4.70 eV, and the smallest direct one 4.81 eV.
The valence top lies at Γ, and is 42% F p, 38% Sn s, 10% Sn p and 8% O p. Its inverse masses along x, y and z are 0.23, 0.39 and 1.16 per electron mass.
The conduction bottom lies at k = (-0.400, 0.250, 0.000) in the calculated cell's axes, and is 72% Sn p, 12% F p, 8% F s and 3% Sn s. Its inverse masses along x, y and z are 1.01, 0.57 and 0.89 per electron mass.
The relaxation and the bands in r²SCAN+rVV10 took 619 s on 60 CPU cores (Intel(R) Xeon(R) Processor).
In our DFT code, on that code's own k-mesh, r²SCAN without rVV10 gives a gap of 4.79 eV and the hybrid with 36.0% exact exchange 7.27 eV. That share is 1/ε∞, with ε∞ = 2.78 from r²SCAN's linear response for S1, since this one's own ε∞ wasn't calculated. Adding the shift gives 7.18 eV.
The bands nearest the valence top, in eV from it:
Γ: -2.48 -2.37 -2.04 -1.42 -1.40 -1.07 -0.62 0.00 4.91 5.37 5.79 6.29 6.36 6.50 6.87 6.97
X: -2.47 -2.38 -1.64 -1.61 -1.37 -1.33 -0.27 -0.25 5.07 5.20 6.02 6.04 6.35 6.56 6.81 7.01
Y: -2.42 -2.33 -1.42 -1.39 -1.25 -1.24 -0.32 -0.31 4.94 5.05 5.68 5.68 6.44 6.60 6.76 6.93
Z: -2.50 -2.46 -1.40 -1.37 -0.84 -0.75 -0.23 -0.13 4.76 5.00 5.30 5.38 5.88 6.09 6.52 6.56
R: -2.48 -2.42 -1.35 -1.32 -0.89 -0.83 -0.31 -0.21 4.89 5.10 5.37 5.45 6.13 6.17 6.22 6.30
T: -2.49 -2.42 -1.36 -1.32 -0.89 -0.86 -0.26 -0.23 4.92 5.08 5.41 5.60 5.75 6.09 6.23 6.48
U: -2.52 -2.46 -1.44 -1.32 -0.87 -0.69 -0.30 -0.11 4.85 4.90 5.22 5.42 5.83 6.21 6.39 6.76
V: -2.46 -2.32 -1.42 -1.39 -1.24 -1.08 -0.80 0.00 4.81 5.21 5.55 5.74 6.40 6.67 6.73 6.91
0.5 of the way from Γ to X: -2.48 -2.37 -1.90 -1.45 -1.40 -1.21 -0.49 -0.07 4.97 5.30 5.86 6.21 6.35 6.53 6.84 6.99
0.5 of the way from Y to Γ: -2.47 -2.35 -1.74 -1.40 -1.38 -1.06 -0.55 -0.09 4.93 5.11 5.83 6.00 6.44 6.55 6.78 6.95
0.5 of the way from Γ to Z: -2.51 -2.45 -1.60 -1.37 -1.22 -0.85 -0.48 -0.08 4.82 5.32 5.56 5.75 6.07 6.43 6.52 6.81
0.5 of the way from R to Γ: -2.46 -2.40 -1.53 -1.38 -1.16 -0.99 -0.30 -0.25 4.88 5.30 5.56 5.78 6.13 6.19 6.46 6.80
0.5 of the way from Γ to T: -2.47 -2.40 -1.55 -1.37 -1.18 -0.91 -0.45 -0.15 5.00 5.12 5.58 5.79 6.15 6.23 6.44 6.74
0.5 of the way from U to Γ: -2.51 -2.45 -1.56 -1.37 -1.20 -0.97 -0.35 -0.14 4.97 5.12 5.48 5.79 6.21 6.42 6.52 6.78
0.5 of the way from Γ to V: -2.45 -2.36 -1.70 -1.43 -1.36 -1.17 -0.29 -0.27 4.96 5.11 5.81 5.98 6.42 6.54 6.82 6.91
The density of states per eV and atom, smeared by 0.1 eV, against the energy in eV from the valence top. An orbital's share counts only what lies in the atoms' spheres. Energies with no states are left out. Columns: total, B s, B p, O p, F p, Sn s, Sn p.
-8.0: 0.40 0.05 0.02 0.01 0.23 0.01 0.00
-7.8: 0.31 0.04 0.01 0.01 0.17 0.01 0.00
-7.6: 0.23 0.01 0.02 0.02 0.11 0.02 0.00
-7.4: 0.42 0.01 0.03 0.04 0.19 0.04 0.00
-7.2: 0.18 0.00 0.02 0.02 0.08 0.02 0.00
-7.0: 0.48 0.01 0.06 0.04 0.25 0.02 0.00
-6.8: 0.70 0.01 0.09 0.06 0.39 0.02 0.01
-6.6: 0.62 0.00 0.08 0.04 0.36 0.01 0.01
-6.4: 0.45 0.00 0.05 0.02 0.28 0.01 0.00
-6.2: 0.55 0.00 0.06 0.01 0.34 0.02 0.00
-6.0: 0.68 0.00 0.07 0.02 0.44 0.02 0.01
-5.8: 0.58 0.00 0.06 0.01 0.37 0.02 0.01
-5.6: 0.32 0.00 0.02 0.01 0.19 0.02 0.01
-5.4: 0.15 0.00 0.01 0.00 0.09 0.01 0.00
-5.2: 0.24 0.00 0.01 0.01 0.15 0.01 0.01
-5.0: 0.63 0.00 0.01 0.03 0.40 0.01 0.01
-4.8: 0.55 0.00 0.01 0.01 0.37 0.01 0.01
-4.6: 0.57 0.00 0.01 0.01 0.39 0.00 0.01
-4.4: 0.65 0.00 0.01 0.01 0.46 0.00 0.01
-4.2: 0.91 0.00 0.01 0.03 0.65 0.00 0.02
-4.0: 1.02 0.00 0.01 0.03 0.74 0.00 0.01
-3.8: 0.88 0.00 0.01 0.02 0.66 0.00 0.01
-3.6: 0.77 0.00 0.00 0.02 0.58 0.00 0.01
-3.4: 0.93 0.00 0.00 0.02 0.73 0.00 0.01
-3.2: 1.05 0.00 0.01 0.03 0.82 0.00 0.01
-3.0: 1.37 0.00 0.01 0.06 1.08 0.00 0.01
-2.8: 1.50 0.00 0.01 0.09 1.16 0.01 0.01
-2.6: 1.27 0.00 0.01 0.09 0.97 0.01 0.01
-2.4: 0.70 0.00 0.00 0.04 0.56 0.00 0.00
-2.2: 0.06 0.00 0.00 0.00 0.05 0.00 0.00
-2.0: 0.01 0.00 0.00 0.00 0.00 0.00 0.00
-1.8: 0.03 0.00 0.00 0.01 0.01 0.00 0.00
-1.6: 0.16 0.00 0.00 0.06 0.04 0.01 0.00
-1.4: 0.57 0.00 0.00 0.26 0.15 0.02 0.01
-1.2: 0.30 0.00 0.00 0.09 0.09 0.03 0.01
-1.0: 0.25 0.00 0.00 0.02 0.08 0.06 0.01
-0.8: 0.23 0.00 0.00 0.01 0.07 0.05 0.01
-0.6: 0.11 0.00 0.00 0.01 0.03 0.03 0.01
-0.4: 0.20 0.00 0.00 0.01 0.05 0.05 0.01
-0.2: 0.32 0.00 0.00 0.02 0.08 0.09 0.02
0.0: 0.13 0.00 0.00 0.01 0.03 0.04 0.01
4.6: 0.03 0.00 0.00 0.00 0.00 0.00 0.01
4.8: 0.20 0.00 0.00 0.00 0.02 0.01 0.08
5.0: 0.24 0.00 0.00 0.00 0.02 0.01 0.09
5.2: 0.30 0.00 0.00 0.00 0.03 0.01 0.11
5.4: 0.20 0.00 0.00 0.00 0.02 0.01 0.08
5.6: 0.22 0.00 0.00 0.00 0.02 0.00 0.09
5.8: 0.30 0.00 0.00 0.00 0.03 0.00 0.13
6.0: 0.31 0.00 0.00 0.00 0.03 0.00 0.14
6.2: 0.36 0.00 0.00 0.00 0.04 0.00 0.17
6.4: 0.33 0.00 0.00 0.00 0.03 0.00 0.16
6.6: 0.26 0.00 0.00 0.00 0.03 0.00 0.12
6.8: 0.20 0.00 0.00 0.00 0.02 0.00 0.10
7.0: 0.22 0.00 0.00 0.00 0.02 0.00 0.10
7.2: 0.26 0.00 0.00 0.01 0.03 0.01 0.12
7.4: 0.30 0.00 0.00 0.01 0.04 0.01 0.13
7.6: 0.14 0.00 0.00 0.00 0.02 0.01 0.06
7.8: 0.12 0.00 0.00 0.00 0.01 0.00 0.05
8.0: 0.15 0.00 0.00 0.00 0.02 0.01 0.07
8.2: 0.20 0.00 0.00 0.00 0.03 0.01 0.10
8.4: 0.20 0.00 0.00 0.00 0.03 0.01 0.10
8.6: 0.07 0.00 0.00 0.00 0.01 0.00 0.04
8.8: 0.01 0.00 0.00 0.00 0.00 0.00 0.00
9.8: 0.01 0.00 0.00 0.00 0.00 0.00 0.00
10.2: 0.02 0.00 0.00 0.00 0.00 0.00 0.00
10.4: 0.06 0.00 0.00 0.00 0.00 0.00 0.00
10.6: 0.07 0.00 0.00 0.00 0.01 0.00 0.01
10.8: 0.16 0.00 0.00 0.00 0.01 0.00 0.01
11.0: 0.21 0.00 0.00 0.00 0.02 0.00 0.01
11.2: 0.20 0.00 0.01 0.00 0.02 0.00 0.01
11.4: 0.24 0.00 0.01 0.00 0.02 0.00 0.01
11.6: 0.40 0.00 0.03 0.01 0.03 0.00 0.02
11.8: 0.41 0.00 0.03 0.00 0.03 0.00 0.02
12.0: 0.41 0.01 0.04 0.00 0.04 0.00 0.02
12.2: 0.36 0.00 0.04 0.00 0.03 0.00 0.02
12.4: 0.44 0.01 0.05 0.01 0.04 0.00 0.02
12.6: 0.46 0.01 0.06 0.01 0.05 0.00 0.02
12.8: 0.51 0.01 0.07 0.01 0.05 0.00 0.02
13.0: 0.51 0.01 0.07 0.01 0.06 0.00 0.02
13.2: 0.48 0.01 0.06 0.01 0.05 0.00 0.02
13.4: 0.49 0.01 0.05 0.01 0.05 0.00 0.02
13.6: 0.50 0.01 0.06 0.01 0.05 0.00 0.02
13.8: 0.41 0.01 0.05 0.01 0.04 0.00 0.02
14.0: 0.42 0.01 0.05 0.01 0.04 0.00 0.02

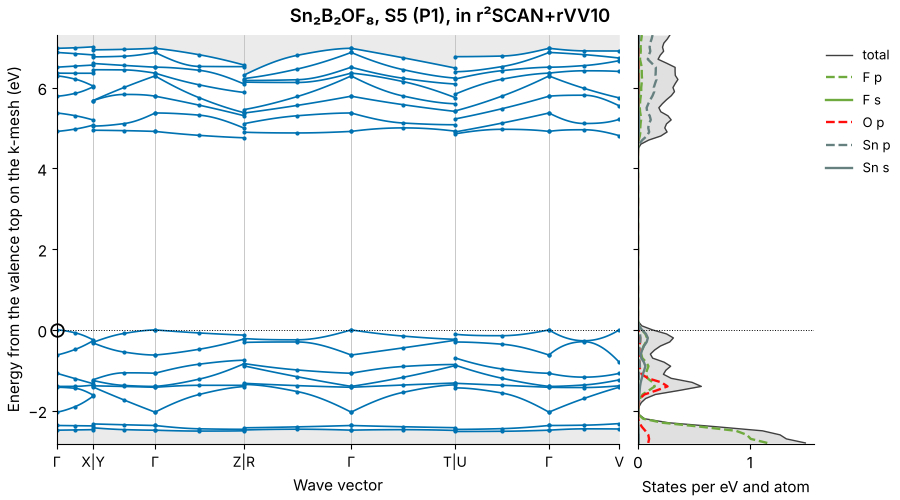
Bands and density of states of S5, in its cell of 26 atoms. The gap is 4.70 eV and indirect. The valence top lies at Γ with most weight on F p, and the conduction bottom at k = (-0.40, 0.25, 0.00) in the calculated cell's axes with most on Sn p. Dots are calculated levels and lines join them in order of energy; only 16 bands round the valence top were kept, and any others lie in the grey areas. A ring marks the valence top.

S6, an ordered state, has 13 atoms in the cell that was calculated.
Its relaxation, from the learned potential's structure, with the volume in Å³/atom, the pressure in GPa, the largest force in eV/Å and the energy in meV/atom above the last step's:
12.980 +0.86 0.333 +2.34
12.722 +1.30 0.332 +1.63
12.525 +0.15 0.052 +0.17
12.595 -0.10 0.033 +0.04
12.582 -0.09 0.019 0.00
Relaxed:
P1; a 4.526, b 6.526, c 6.686, α 61.7, β 70.8, γ 85.0
Sn 0.799 0.351 0.304
Sn 0.429 0.725 0.784
B 0.239 0.797 0.264
B 0.137 0.125 0.885
O 0.254 0.903 0.017
F 0.171 0.951 0.360
F 0.324 0.428 0.135
F 0.916 0.623 0.931
F 0.076 0.113 0.697
F 0.366 0.314 0.780
F 0.864 0.167 0.032
F 0.006 0.603 0.415
F 0.528 0.706 0.286
Sn has 3 or 5 O/F at 2.14–2.55 Å (uncounted ones from 2.61); B has 4 O/F at 1.39–1.46 Å.
By those neighbours, the Sn polyhedra share edges with one another and form isolated groups; the B polyhedra share corners with one another and form isolated groups. All the bonds between cations and anions together form sheets.

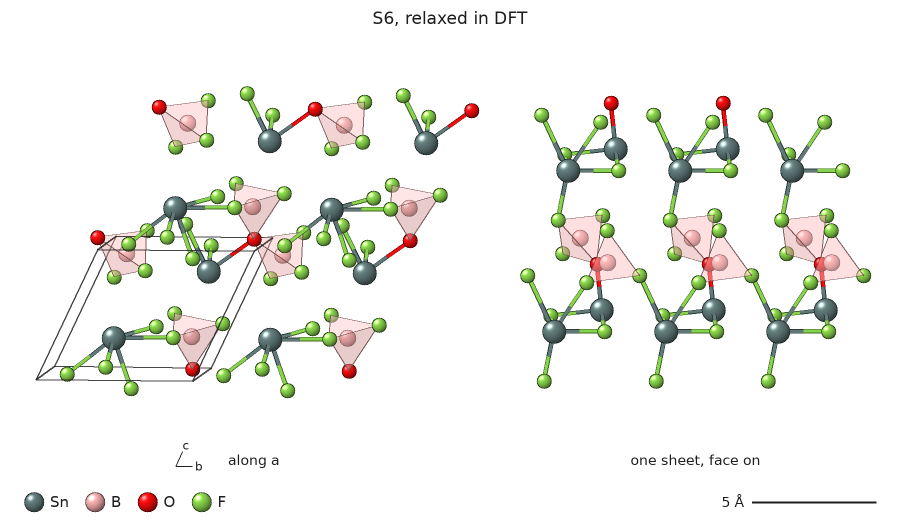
S6, relaxed in DFT, seen along a (left) and as one sheet, face on (right), with its conventional cell outlined. Polyhedra are drawn round B.

Volume 12.58 Å³/atom. Energy +0.1 meV/atom above DFT's lowest, where the learned potential had +2.3 above its own lowest of these.
On the final k-mesh, 6×4×4, the largest force is 0.021 eV/Å.
The gap is 4.74 eV, and the smallest direct one 4.83 eV.
The valence top lies at Γ, and is 42% F p, 41% Sn s, 10% Sn p and 5% O p. Its inverse masses along x, y and z are 0.25, 0.45 and 0.98 per electron mass.
The conduction bottom lies at k = (-0.333, 0.250, 0.000) in the calculated cell's axes, and is 72% Sn p, 11% F p, 8% F s and 4% Sn s. Its inverse masses along x, y and z are 0.74, 0.71 and 0.98 per electron mass.
The relaxation and the bands in r²SCAN+rVV10 took 3.54 CPU core-hours.
In our DFT code, on that code's own k-mesh, r²SCAN without rVV10 gives a gap of 4.78 eV and the hybrid with 36.0% exact exchange 7.26 eV. That share is 1/ε∞, with ε∞ = 2.78 from r²SCAN's linear response for S1, since this one's own ε∞ wasn't calculated. Adding the shift gives 7.23 eV.
The bands nearest the valence top, in eV from it:
Γ: -2.85 -2.75 -2.73 -2.58 -2.41 -2.05 -1.44 0.00 4.95 6.31 6.43 6.89 7.48 7.96 9.80 11.37
X: -2.90 -2.75 -2.67 -2.57 -2.48 -1.45 -0.63 -0.33 5.31 5.38 5.82 6.41 7.33 7.84 11.18 11.46
Y: -2.88 -2.85 -2.74 -2.53 -2.47 -1.41 -1.08 -0.78 5.24 5.75 6.68 6.91 7.28 7.81 10.75 11.36
Z: -2.85 -2.83 -2.65 -2.57 -2.49 -1.42 -1.09 -0.63 5.42 5.81 6.55 7.00 7.18 7.54 10.80 11.66
R_2: -2.90 -2.80 -2.73 -2.56 -2.43 -1.37 -0.80 -0.27 5.37 5.54 5.87 6.24 7.53 7.92 11.11 11.68
T_2: -2.90 -2.80 -2.64 -2.49 -2.37 -1.43 -1.24 -0.01 4.82 5.57 6.42 6.83 7.43 8.11 11.27 11.74
U_2: -2.90 -2.82 -2.65 -2.58 -2.50 -1.34 -0.85 -0.06 4.83 5.00 6.26 6.76 7.22 8.40 11.50 11.86
V_2: -2.88 -2.85 -2.75 -2.62 -2.45 -1.32 -0.85 -0.22 4.97 5.13 6.12 6.50 7.39 8.66 10.82 11.80
0.25 of the way from Γ to X: -2.86 -2.78 -2.65 -2.58 -2.44 -1.87 -1.40 -0.04 4.97 6.14 6.46 6.90 7.27 7.90 10.09 11.45
0.5 of the way from Γ to X: -2.83 -2.79 -2.63 -2.56 -2.47 -1.57 -1.19 -0.15 5.02 5.83 6.43 6.64 7.14 7.84 10.65 11.56
0.75 of the way from Γ to X: -2.86 -2.75 -2.66 -2.56 -2.48 -1.47 -0.81 -0.27 5.11 5.61 6.03 6.45 7.26 7.84 11.09 11.41
0.25 of the way from Y to Γ: -2.88 -2.84 -2.72 -2.56 -2.44 -1.46 -1.27 -0.56 5.21 5.82 6.61 6.96 7.29 7.82 10.61 11.46
0.5 of the way from Y to Γ: -2.91 -2.81 -2.70 -2.58 -2.42 -1.70 -1.38 -0.28 5.12 5.99 6.52 6.96 7.36 7.85 10.32 11.49
0.75 of the way from Y to Γ: -2.87 -2.78 -2.71 -2.58 -2.42 -1.95 -1.42 -0.08 5.00 6.19 6.47 6.92 7.45 7.91 9.97 11.40
0.25 of the way from Γ to Z: -2.85 -2.77 -2.69 -2.59 -2.42 -1.91 -1.42 -0.07 5.01 6.22 6.46 6.89 7.45 7.88 10.02 11.36
0.5 of the way from Γ to Z: -2.86 -2.78 -2.66 -2.59 -2.45 -1.64 -1.37 -0.26 5.17 6.05 6.50 6.91 7.38 7.71 10.45 11.40
0.75 of the way from Γ to Z: -2.87 -2.80 -2.65 -2.58 -2.48 -1.46 -1.22 -0.49 5.34 5.88 6.54 6.95 7.27 7.58 10.73 11.58
0.25 of the way from R_2 to Γ: -2.90 -2.76 -2.71 -2.58 -2.42 -1.42 -0.88 -0.25 5.25 5.59 6.08 6.29 7.45 7.94 11.17 11.61
0.5 of the way from R_2 to Γ: -2.89 -2.79 -2.61 -2.60 -2.42 -1.57 -1.14 -0.17 5.11 5.78 6.22 6.72 7.28 7.93 10.89 11.53
0.75 of the way from R_2 to Γ: -2.87 -2.82 -2.66 -2.54 -2.43 -1.86 -1.37 -0.05 4.99 6.13 6.35 6.99 7.29 7.92 10.17 11.50
0.25 of the way from Γ to T_2: -2.87 -2.80 -2.71 -2.54 -2.40 -1.90 -1.42 0.00 4.93 6.24 6.42 6.81 7.48 7.99 10.06 11.39
0.5 of the way from Γ to T_2: -2.92 -2.81 -2.70 -2.50 -2.39 -1.64 -1.38 -0.01 4.88 5.97 6.42 6.76 7.46 8.04 10.65 11.43
0.75 of the way from Γ to T_2: -2.91 -2.80 -2.66 -2.50 -2.37 -1.47 -1.29 -0.01 4.84 5.68 6.42 6.80 7.44 8.09 11.16 11.51
0.25 of the way from U_2 to Γ: -2.85 -2.82 -2.65 -2.57 -2.50 -1.40 -0.92 -0.09 4.75 5.22 6.36 6.82 7.15 8.33 11.29 11.62
0.5 of the way from U_2 to Γ: -2.85 -2.81 -2.65 -2.58 -2.48 -1.55 -1.16 -0.09 4.84 5.56 6.52 6.96 7.07 8.19 10.66 11.62
0.75 of the way from U_2 to Γ: -2.86 -2.82 -2.66 -2.58 -2.44 -1.86 -1.38 -0.04 4.93 6.00 6.51 6.91 7.33 8.04 10.08 11.45
0.25 of the way from Γ to V_2: -2.85 -2.79 -2.72 -2.58 -2.43 -1.77 -1.39 -0.04 4.90 6.02 6.43 6.85 7.31 8.09 10.19 11.45
0.5 of the way from Γ to V_2: -2.88 -2.80 -2.75 -2.62 -2.41 -1.46 -1.13 -0.14 4.83 5.64 6.18 6.91 7.08 8.34 10.81 11.57
0.75 of the way from Γ to V_2: -2.89 -2.85 -2.77 -2.60 -2.43 -1.35 -0.88 -0.21 4.81 5.39 6.09 6.60 7.29 8.57 10.89 11.82
The density of states per eV and atom, smeared by 0.1 eV, against the energy in eV from the valence top. An orbital's share counts only what lies in the atoms' spheres. Energies with no states are left out. Columns: total, B s, B p, O p, F p, Sn s, Sn p.
-8.0: 0.38 0.05 0.02 0.01 0.21 0.01 0.00
-7.8: 0.31 0.04 0.01 0.01 0.17 0.01 0.00
-7.6: 0.20 0.01 0.02 0.01 0.09 0.02 0.00
-7.4: 0.43 0.01 0.03 0.04 0.20 0.04 0.00
-7.2: 0.22 0.00 0.02 0.02 0.10 0.02 0.00
-7.0: 0.44 0.00 0.05 0.04 0.23 0.02 0.00
-6.8: 0.74 0.01 0.10 0.06 0.41 0.02 0.01
-6.6: 0.64 0.00 0.08 0.04 0.37 0.01 0.01
-6.4: 0.44 0.00 0.05 0.02 0.27 0.01 0.00
-6.2: 0.51 0.00 0.05 0.01 0.32 0.02 0.00
-6.0: 0.67 0.00 0.07 0.02 0.43 0.02 0.01
-5.8: 0.65 0.00 0.06 0.02 0.41 0.02 0.01
-5.6: 0.37 0.00 0.02 0.01 0.23 0.02 0.01
-5.4: 0.09 0.00 0.00 0.00 0.05 0.01 0.00
-5.2: 0.24 0.00 0.01 0.01 0.15 0.00 0.01
-5.0: 0.60 0.00 0.01 0.02 0.38 0.01 0.01
-4.8: 0.58 0.00 0.01 0.02 0.39 0.01 0.02
-4.6: 0.53 0.00 0.01 0.01 0.36 0.00 0.01
-4.4: 0.61 0.00 0.01 0.01 0.43 0.00 0.01
-4.2: 0.92 0.00 0.01 0.02 0.66 0.00 0.02
-4.0: 0.98 0.00 0.01 0.03 0.72 0.00 0.01
-3.8: 0.87 0.00 0.01 0.03 0.65 0.00 0.01
-3.6: 0.76 0.00 0.00 0.02 0.57 0.00 0.01
-3.4: 0.98 0.00 0.01 0.03 0.76 0.00 0.01
-3.2: 1.09 0.00 0.01 0.04 0.85 0.00 0.01
-3.0: 1.38 0.00 0.01 0.06 1.08 0.00 0.01
-2.8: 1.50 0.00 0.01 0.09 1.17 0.01 0.01
-2.6: 1.28 0.00 0.01 0.09 0.98 0.01 0.01
-2.4: 0.71 0.00 0.00 0.04 0.57 0.00 0.00
-2.2: 0.04 0.00 0.00 0.00 0.03 0.00 0.00
-2.0: 0.01 0.00 0.00 0.00 0.00 0.00 0.00
-1.8: 0.04 0.00 0.00 0.01 0.01 0.01 0.00
-1.6: 0.18 0.00 0.00 0.07 0.05 0.01 0.00
-1.4: 0.57 0.00 0.00 0.27 0.15 0.02 0.01
-1.2: 0.25 0.00 0.00 0.07 0.07 0.03 0.01
-1.0: 0.24 0.00 0.00 0.02 0.08 0.05 0.01
-0.8: 0.25 0.00 0.00 0.01 0.08 0.06 0.02
-0.6: 0.12 0.00 0.00 0.01 0.03 0.03 0.01
-0.4: 0.20 0.00 0.00 0.01 0.05 0.05 0.01
-0.2: 0.32 0.00 0.00 0.02 0.08 0.09 0.02
0.0: 0.13 0.00 0.00 0.01 0.04 0.04 0.01
0.2: 0.01 0.00 0.00 0.00 0.00 0.00 0.00
4.6: 0.01 0.00 0.00 0.00 0.00 0.00 0.00
4.8: 0.15 0.00 0.00 0.00 0.01 0.00 0.06
5.0: 0.30 0.00 0.00 0.00 0.03 0.01 0.12
5.2: 0.26 0.00 0.00 0.00 0.02 0.01 0.10
5.4: 0.27 0.00 0.00 0.00 0.03 0.01 0.11
5.6: 0.21 0.00 0.00 0.00 0.02 0.00 0.09
5.8: 0.22 0.00 0.00 0.00 0.02 0.00 0.10
6.0: 0.31 0.00 0.00 0.00 0.03 0.00 0.14
6.2: 0.39 0.00 0.00 0.00 0.04 0.00 0.18
6.4: 0.30 0.00 0.00 0.00 0.03 0.00 0.14
6.6: 0.23 0.00 0.00 0.00 0.03 0.00 0.11
6.8: 0.25 0.00 0.00 0.00 0.03 0.00 0.12
7.0: 0.23 0.00 0.00 0.00 0.03 0.00 0.11
7.2: 0.38 0.00 0.00 0.01 0.05 0.01 0.18
7.4: 0.31 0.00 0.00 0.01 0.04 0.01 0.15
7.6: 0.09 0.00 0.00 0.00 0.01 0.00 0.04
7.8: 0.17 0.00 0.00 0.00 0.02 0.01 0.08
8.0: 0.22 0.00 0.00 0.00 0.03 0.01 0.11
8.2: 0.15 0.00 0.00 0.00 0.02 0.01 0.08
8.4: 0.12 0.00 0.00 0.00 0.02 0.00 0.06
8.6: 0.03 0.00 0.00 0.00 0.00 0.00 0.02
9.8: 0.01 0.00 0.00 0.00 0.00 0.00 0.00
10.2: 0.02 0.00 0.00 0.00 0.00 0.00 0.00
10.4: 0.05 0.00 0.00 0.00 0.00 0.00 0.00
10.6: 0.07 0.00 0.00 0.00 0.01 0.00 0.01
10.8: 0.12 0.00 0.00 0.00 0.01 0.00 0.01
11.0: 0.23 0.00 0.01 0.00 0.02 0.00 0.02
11.2: 0.18 0.00 0.01 0.00 0.02 0.00 0.01
11.4: 0.26 0.00 0.01 0.00 0.02 0.00 0.01
11.6: 0.35 0.00 0.02 0.00 0.03 0.00 0.02
11.8: 0.41 0.00 0.03 0.01 0.04 0.00 0.02
12.0: 0.44 0.01 0.04 0.00 0.04 0.00 0.02
12.2: 0.34 0.00 0.03 0.00 0.03 0.00 0.02
12.4: 0.45 0.01 0.05 0.01 0.04 0.00 0.02
12.6: 0.47 0.01 0.06 0.01 0.05 0.00 0.02
12.8: 0.51 0.01 0.07 0.01 0.05 0.00 0.02
13.0: 0.53 0.01 0.07 0.01 0.06 0.00 0.02
13.2: 0.50 0.01 0.06 0.01 0.05 0.00 0.03
13.4: 0.47 0.01 0.05 0.01 0.05 0.00 0.02
13.6: 0.48 0.01 0.06 0.01 0.05 0.00 0.02
13.8: 0.45 0.01 0.06 0.01 0.05 0.00 0.02
14.0: 0.41 0.01 0.04 0.01 0.04 0.00 0.02

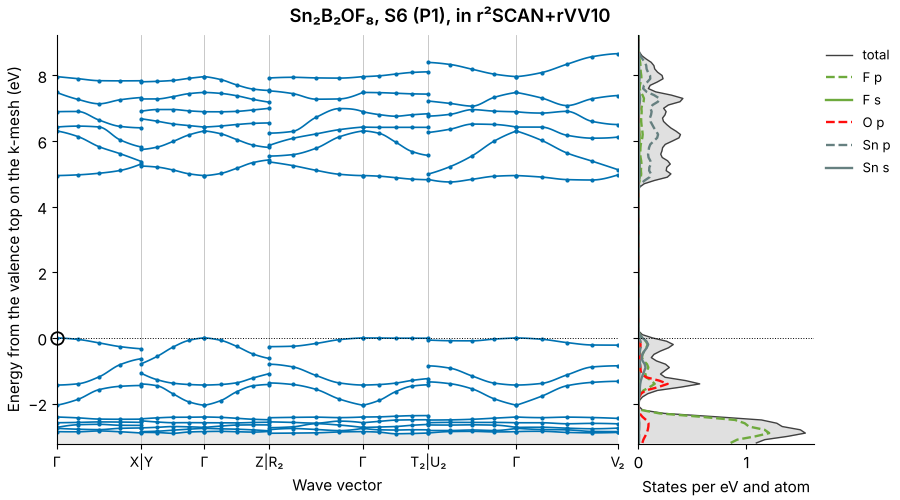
Bands and density of states of S6, in its cell of 13 atoms. The gap is 4.74 eV and indirect. The valence top lies at Γ with most weight on F p, and the conduction bottom at k = (-0.33, 0.25, 0.00) in the calculated cell's axes with most on Sn p. Dots are calculated levels and lines join them in order of energy; only 16 bands round the valence top were kept, and any others lie in the grey areas. A ring marks the valence top.

S610, an ordered state, has 26 atoms in the cell that was calculated.
Relaxed:
P-1; a 5.001, b 6.485, c 11.811, α 79.9, β 80.9, γ 70.8
Sn 2i 0.253 0.926 0.095
Sn 2i 0.898 0.549 0.670
B 2i 0.722 0.337 0.121
B 2i 0.560 0.200 0.593
O 2i 0.852 0.165 0.054
F 2i 0.015 0.724 0.196
F 2i 0.449 0.326 0.179
F 2i 0.289 0.204 0.574
F 2i 0.708 0.265 0.492
F 2i 0.682 0.548 0.062
F 2i 0.711 0.996 0.647
F 2i 0.896 0.307 0.214
F 2i 0.515 0.359 0.673
Sn has 3 O/F at 2.13–2.33 Å; B has 4 O/F at 1.38–1.46 Å.
By those neighbours, the Sn polyhedra share corners and edges with one another and form isolated groups; no two B share an anion. All the bonds between cations and anions together form isolated groups and sheets.
Volume 13.62 Å³/atom. Energy +32.1 meV/atom above DFT's lowest, where the learned potential had +24.4 above its own lowest of these.
On the final k-mesh, 5×4×2, the largest force is 0.022 eV/Å.
The gap is 3.69 eV, and direct to within rounding.
The valence top lies at Y, and is 33% Sn s, 29% O p, 20% Sn p and 16% F p. Its inverse masses along x, y and z are 0.41, 0.24 and 0.04 per electron mass.
The conduction bottom lies at Y, and is 69% Sn p, 13% F p, 6% F s, 5% Sn s and 4% Sn d. Its inverse masses along x, y and z are 0.25, 0.26 and 0.84 per electron mass.
The relaxation and the bands in r²SCAN+rVV10 took 11.2 CPU core-hours.
In our DFT code, on that code's own k-mesh, r²SCAN without rVV10 gives a gap of 3.77 eV and the hybrid with 36.0% exact exchange 6.05 eV. That share is 1/ε∞, with ε∞ = 2.78 from r²SCAN's linear response for S1, since this one's own ε∞ wasn't calculated. Adding the shift gives 5.97 eV.
The r²SCAN and hybrid runs together took 0.4 CPU core-hours.

S7, an ordered state of polymorph S5, has 26 atoms in the cell that was calculated.
Its relaxation, from the learned potential's structure, with the volume in Å³/atom, the pressure in GPa, the largest force in eV/Å and the energy in meV/atom above the last step's:
13.230 +0.85 0.331 +4.35
12.967 +1.27 0.336 +3.57
12.665 +0.49 0.154 +1.66
12.590 -0.13 0.167 +1.42
12.618 -0.42 0.122 +1.21
12.591 -0.02 0.074 +1.01
12.584 +0.11 0.098 +0.99
12.590 +0.03 0.076 +0.84
12.539 -0.06 0.096 +0.75
12.553 -0.09 0.125 +0.49
12.607 -0.12 0.078 +0.32
12.710 -0.15 0.238 +0.69
12.592 +0.17 0.069 +0.17
12.626 -0.10 0.079 +0.09
12.624 -0.09 0.054 +0.04
12.613 -0.04 0.025 0.00
Relaxed:
P1; a 4.543, b 6.522, c 11.141, α 86.9, β 86.7, γ 85.0
Sn 0.962 0.786 0.382
Sn 0.525 0.669 0.124
Sn 0.392 0.285 0.885
Sn 0.014 0.174 0.626
B 0.476 0.357 0.366
B 0.764 0.219 0.176
B 0.969 0.860 0.865
B 0.258 0.722 0.676
O 0.582 0.375 0.241
O 0.076 0.878 0.742
F 0.424 0.789 0.298
F 0.951 0.703 0.197
F 0.173 0.443 0.374
F 0.593 0.080 0.125
F 0.970 0.108 0.250
F 0.630 0.472 0.441
F 0.483 0.155 0.411
F 0.916 0.326 0.081
F 0.946 0.293 0.801
F 0.456 0.201 0.699
F 0.671 0.942 0.876
F 0.083 0.584 0.624
F 0.459 0.607 0.750
F 0.130 0.976 0.941
F 0.986 0.657 0.913
F 0.410 0.827 0.581
Sn has 3 to 5 O/F at 2.14–2.54 Å (uncounted ones from 2.62); B has 4 O/F at 1.39–1.46 Å.
By those neighbours, the Sn polyhedra share corners and edges with one another and form isolated groups and chains; the B polyhedra share corners with one another and form isolated groups. All the bonds between cations and anions together form sheets.

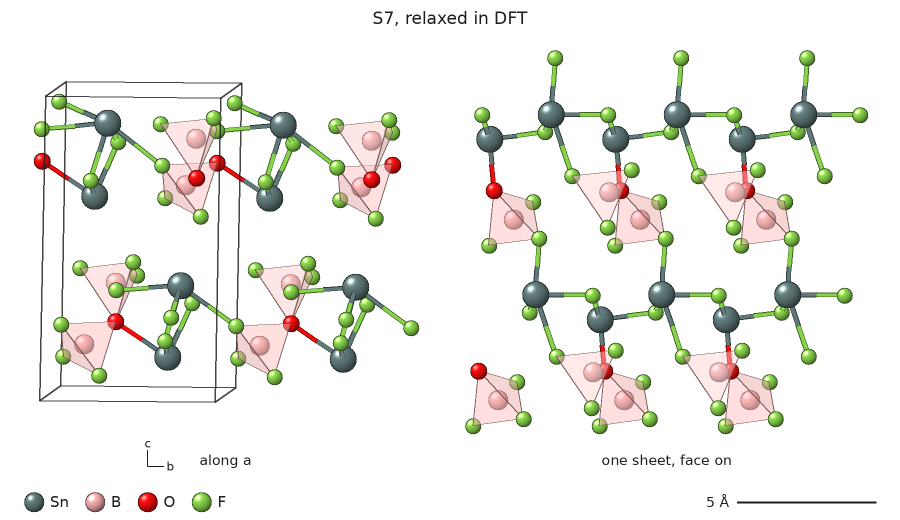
S7, relaxed in DFT, seen along a (left) and as one sheet, face on (right), with its conventional cell outlined. Polyhedra are drawn round B.

Volume 12.61 Å³/atom. Energy +0.1 meV/atom above DFT's lowest, where the learned potential had +2.3 above its own lowest of these.
On the final k-mesh, 5×4×2, the largest force is 0.026 eV/Å.
The gap is 4.71 eV, and the smallest direct one 4.81 eV.
The valence top lies at V, and is 42% F p, 38% Sn s, 10% Sn p and 8% O p. Its inverse masses along x, y and z are 0.23, 0.39 and 1.16 per electron mass.
The conduction bottom lies at k = (-0.400, 0.250, 0.000) in the calculated cell's axes, and is 72% Sn p, 12% F p, 8% F s and 3% Sn s. Its inverse masses along x, y and z are 1.06, 0.57 and 0.90 per electron mass.
The relaxation and the bands in r²SCAN+rVV10 took 733 s on 60 CPU cores (Intel(R) Xeon(R) Processor).
In our DFT code, on that code's own k-mesh, r²SCAN without rVV10 gives a gap of 4.82 eV and the hybrid with 36.0% exact exchange 7.30 eV. That share is 1/ε∞, with ε∞ = 2.78 from r²SCAN's linear response for S1, since this one's own ε∞ wasn't calculated. Adding the shift gives 7.19 eV.
The bands nearest the valence top, in eV from it:
Γ: -2.47 -2.36 -2.04 -1.42 -1.40 -1.09 -0.61 0.00 4.92 5.38 5.79 6.29 6.40 6.53 6.89 6.97
X: -2.45 -2.38 -1.64 -1.62 -1.36 -1.34 -0.27 -0.24 5.09 5.18 6.02 6.05 6.39 6.57 6.83 7.01
Y: -2.41 -2.33 -1.41 -1.39 -1.26 -1.24 -0.33 -0.30 4.96 5.03 5.67 5.68 6.49 6.61 6.79 6.96
Z: -2.48 -2.45 -1.40 -1.37 -0.81 -0.75 -0.21 -0.13 4.79 4.98 5.32 5.38 5.88 6.06 6.51 6.55
R: -2.47 -2.42 -1.34 -1.32 -0.87 -0.83 -0.29 -0.21 4.92 5.09 5.37 5.46 6.13 6.17 6.22 6.28
T: -2.48 -2.41 -1.35 -1.31 -0.87 -0.85 -0.26 -0.22 4.93 5.11 5.40 5.59 5.73 6.08 6.23 6.47
U: -2.50 -2.46 -1.43 -1.32 -0.85 -0.69 -0.29 -0.11 4.88 4.91 5.20 5.42 5.83 6.19 6.39 6.76
V: -2.44 -2.32 -1.41 -1.39 -1.24 -1.09 -0.79 0.00 4.81 5.22 5.55 5.74 6.42 6.70 6.77 6.91
0.5 of the way from Γ to X: -2.46 -2.37 -1.90 -1.45 -1.40 -1.21 -0.48 -0.07 4.98 5.31 5.86 6.21 6.39 6.55 6.86 6.99
0.5 of the way from Y to Γ: -2.46 -2.35 -1.74 -1.40 -1.38 -1.07 -0.54 -0.09 4.94 5.10 5.84 6.00 6.47 6.57 6.79 6.96
0.5 of the way from Γ to Z: -2.49 -2.44 -1.59 -1.37 -1.21 -0.85 -0.47 -0.08 4.82 5.32 5.58 5.74 6.08 6.42 6.52 6.81
0.5 of the way from R to Γ: -2.45 -2.40 -1.52 -1.38 -1.16 -0.99 -0.30 -0.24 4.88 5.31 5.58 5.76 6.13 6.19 6.47 6.79
0.5 of the way from Γ to T: -2.46 -2.39 -1.54 -1.36 -1.17 -0.90 -0.44 -0.15 5.02 5.11 5.60 5.79 6.16 6.23 6.46 6.72
0.5 of the way from U to Γ: -2.50 -2.44 -1.56 -1.37 -1.19 -0.96 -0.35 -0.14 4.98 5.11 5.50 5.78 6.22 6.42 6.54 6.77
0.5 of the way from Γ to V: -2.43 -2.36 -1.70 -1.43 -1.36 -1.18 -0.30 -0.27 4.97 5.10 5.82 5.98 6.45 6.57 6.84 6.93
The density of states per eV and atom, smeared by 0.1 eV, against the energy in eV from the valence top. An orbital's share counts only what lies in the atoms' spheres. Energies with no states are left out. Columns: total, B s, B p, O p, F p, Sn s, Sn p.
-8.0: 0.39 0.05 0.01 0.01 0.22 0.01 0.00
-7.8: 0.32 0.04 0.01 0.01 0.18 0.01 0.00
-7.6: 0.21 0.01 0.02 0.02 0.10 0.02 0.00
-7.4: 0.43 0.01 0.03 0.04 0.19 0.04 0.00
-7.2: 0.20 0.00 0.02 0.02 0.09 0.02 0.00
-7.0: 0.46 0.00 0.05 0.04 0.24 0.02 0.00
-6.8: 0.70 0.01 0.09 0.06 0.38 0.02 0.01
-6.6: 0.62 0.00 0.08 0.04 0.37 0.01 0.01
-6.4: 0.46 0.00 0.06 0.02 0.28 0.01 0.00
-6.2: 0.53 0.00 0.06 0.01 0.33 0.02 0.00
-6.0: 0.68 0.00 0.07 0.02 0.44 0.02 0.01
-5.8: 0.58 0.00 0.06 0.01 0.38 0.02 0.01
-5.6: 0.32 0.00 0.02 0.01 0.20 0.02 0.01
-5.4: 0.17 0.00 0.01 0.00 0.10 0.01 0.00
-5.2: 0.24 0.00 0.01 0.01 0.14 0.01 0.01
-5.0: 0.61 0.00 0.01 0.02 0.39 0.01 0.01
-4.8: 0.52 0.00 0.01 0.01 0.35 0.01 0.01
-4.6: 0.58 0.00 0.01 0.01 0.40 0.00 0.01
-4.4: 0.64 0.00 0.01 0.01 0.45 0.00 0.01
-4.2: 0.90 0.00 0.01 0.03 0.65 0.00 0.02
-4.0: 1.03 0.00 0.01 0.03 0.75 0.00 0.01
-3.8: 0.89 0.00 0.01 0.02 0.67 0.00 0.01
-3.6: 0.79 0.00 0.00 0.02 0.60 0.00 0.01
-3.4: 0.91 0.00 0.00 0.02 0.70 0.00 0.01
-3.2: 1.03 0.00 0.01 0.03 0.81 0.00 0.00
-3.0: 1.36 0.00 0.01 0.06 1.07 0.00 0.01
-2.8: 1.51 0.00 0.01 0.09 1.17 0.01 0.01
-2.6: 1.26 0.00 0.01 0.09 0.96 0.01 0.01
-2.4: 0.76 0.00 0.00 0.04 0.61 0.00 0.00
-2.2: 0.07 0.00 0.00 0.00 0.05 0.00 0.00
-2.0: 0.01 0.00 0.00 0.00 0.00 0.00 0.00
-1.8: 0.03 0.00 0.00 0.01 0.01 0.00 0.00
-1.6: 0.15 0.00 0.00 0.06 0.04 0.01 0.00
-1.4: 0.57 0.00 0.00 0.26 0.15 0.02 0.01
-1.2: 0.30 0.00 0.00 0.09 0.09 0.03 0.01
-1.0: 0.23 0.00 0.00 0.02 0.08 0.05 0.01
-0.8: 0.25 0.00 0.00 0.01 0.08 0.06 0.02
-0.6: 0.11 0.00 0.00 0.01 0.03 0.03 0.01
-0.4: 0.20 0.00 0.00 0.01 0.05 0.05 0.01
-0.2: 0.33 0.00 0.00 0.02 0.08 0.09 0.02
0.0: 0.13 0.00 0.00 0.01 0.04 0.04 0.01
4.6: 0.02 0.00 0.00 0.00 0.00 0.00 0.01
4.8: 0.19 0.00 0.00 0.00 0.02 0.01 0.08
5.0: 0.25 0.00 0.00 0.00 0.02 0.01 0.10
5.2: 0.29 0.00 0.00 0.00 0.03 0.01 0.11
5.4: 0.21 0.00 0.00 0.00 0.02 0.01 0.08
5.6: 0.21 0.00 0.00 0.00 0.02 0.00 0.09
5.8: 0.31 0.00 0.00 0.00 0.03 0.00 0.14
6.0: 0.31 0.00 0.00 0.00 0.03 0.00 0.14
6.2: 0.36 0.00 0.00 0.00 0.04 0.00 0.17
6.4: 0.31 0.00 0.00 0.00 0.03 0.00 0.15
6.6: 0.27 0.00 0.00 0.00 0.03 0.00 0.13
6.8: 0.20 0.00 0.00 0.00 0.02 0.00 0.10
7.0: 0.22 0.00 0.00 0.00 0.02 0.00 0.11
7.2: 0.27 0.00 0.00 0.01 0.03 0.01 0.13
7.4: 0.32 0.00 0.00 0.01 0.04 0.01 0.14
7.6: 0.12 0.00 0.00 0.00 0.02 0.01 0.06
7.8: 0.12 0.00 0.00 0.00 0.01 0.00 0.06
8.0: 0.17 0.00 0.00 0.00 0.02 0.01 0.08
8.2: 0.22 0.00 0.00 0.00 0.03 0.01 0.10
8.4: 0.18 0.00 0.00 0.00 0.02 0.01 0.09
8.6: 0.05 0.00 0.00 0.00 0.01 0.00 0.03
9.8: 0.01 0.00 0.00 0.00 0.00 0.00 0.00
10.2: 0.01 0.00 0.00 0.00 0.00 0.00 0.00
10.4: 0.06 0.00 0.00 0.00 0.00 0.00 0.00
10.6: 0.06 0.00 0.00 0.00 0.00 0.00 0.00
10.8: 0.15 0.00 0.00 0.00 0.01 0.00 0.01
11.0: 0.21 0.00 0.01 0.00 0.02 0.00 0.01
11.2: 0.21 0.00 0.01 0.00 0.02 0.00 0.01
11.4: 0.23 0.00 0.01 0.00 0.02 0.00 0.01
11.6: 0.39 0.00 0.03 0.01 0.03 0.00 0.02
11.8: 0.41 0.00 0.03 0.00 0.04 0.00 0.02
12.0: 0.40 0.01 0.04 0.00 0.04 0.00 0.02
12.2: 0.36 0.00 0.04 0.00 0.03 0.00 0.02
12.4: 0.43 0.01 0.05 0.01 0.04 0.00 0.02
12.6: 0.46 0.01 0.06 0.01 0.05 0.00 0.02
12.8: 0.51 0.01 0.07 0.01 0.05 0.00 0.02
13.0: 0.51 0.01 0.07 0.01 0.06 0.00 0.02
13.2: 0.48 0.01 0.06 0.01 0.05 0.00 0.02
13.4: 0.48 0.01 0.05 0.01 0.05 0.00 0.02
13.6: 0.51 0.01 0.06 0.01 0.06 0.00 0.02
13.8: 0.40 0.01 0.04 0.01 0.04 0.00 0.02
14.0: 0.42 0.01 0.05 0.01 0.04 0.00 0.02

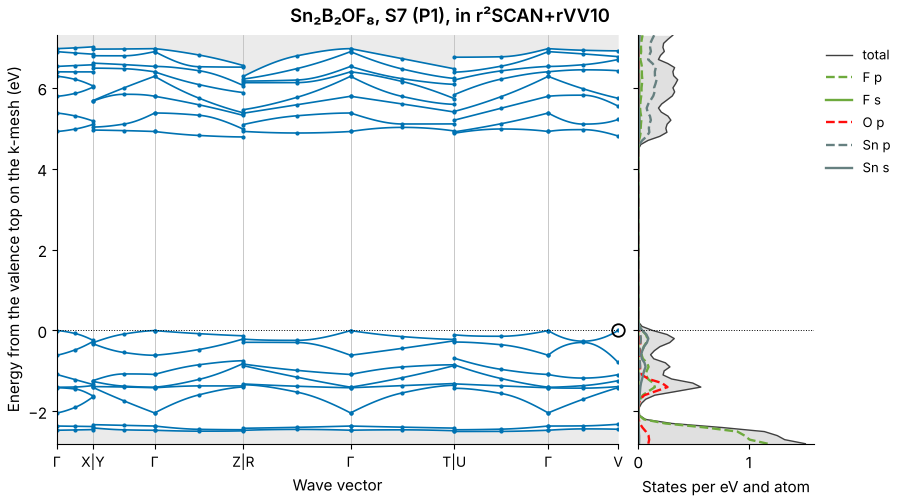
Bands and density of states of S7, in its cell of 26 atoms. The gap is 4.71 eV and indirect. The valence top lies at V with most weight on F p, and the conduction bottom at k = (-0.40, 0.25, 0.00) in the calculated cell's axes with most on Sn p. Dots are calculated levels and lines join them in order of energy; only 16 bands round the valence top were kept, and any others lie in the grey areas. A ring marks the valence top.

S70, an ordered state, has 26 atoms in the cell that was calculated.
Relaxed:
P1; a 4.689, b 6.667, c 11.460, α 86.7, β 82.3, γ 77.4
Sn 0.895 0.889 0.824
Sn 0.640 0.356 0.569
Sn 0.273 0.039 0.068
Sn 0.133 0.621 0.344
B 0.088 0.431 0.864
B 0.407 0.973 0.543
B 0.791 0.562 0.055
B 0.582 0.110 0.337
O 0.542 0.113 0.463
O 0.906 0.597 0.933
F 0.140 0.949 0.511
F 0.785 0.356 0.077
F 0.865 0.121 0.291
F 0.499 0.678 0.081
F 0.355 0.065 0.655
F 0.312 0.313 0.928
F 0.378 0.287 0.291
F 0.760 0.485 0.393
F 0.739 0.000 0.997
F 0.929 0.299 0.826
F 0.289 0.905 0.897
F 0.216 0.495 0.517
F 0.961 0.624 0.134
F 0.516 0.933 0.296
F 0.228 0.525 0.764
F 0.597 0.779 0.552
Sn has 3 or 4 O/F at 2.14–2.41 Å; B has 4 O/F at 1.38–1.47 Å.
By those neighbours, the Sn polyhedra share corners with one another and form chains; the B polyhedra share corners with one another and form isolated groups. All the bonds between cations and anions together form chains and sheets.
Volume 13.32 Å³/atom. Energy +11.6 meV/atom above DFT's lowest, where the learned potential had +7.9 above its own lowest of these.
On the final k-mesh, 5×4×2, the largest force is 0.028 eV/Å.
The gap is 4.84 eV, and the smallest direct one 5.02 eV.
The valence top lies at Γ, and is 41% F p, 38% Sn s, 11% Sn p and 8% O p. Its inverse masses along x, y and z are 0.22, 0.19 and 0.43 per electron mass.
The conduction bottom lies at Z, and is 75% Sn p, 12% F p and 7% F s. Its inverse masses along x, y and z are 0.69, 0.50 and 0.00 per electron mass.
The relaxation and the bands in r²SCAN+rVV10 took 12.87 CPU core-hours.
In our DFT code, on that code's own k-mesh, r²SCAN without rVV10 gives a gap of 4.88 eV and the hybrid with 37.7% exact exchange 7.54 eV. That share is 1/ε∞, with ε∞ = 2.65 from r²SCAN's linear response for this state. Adding the shift gives 7.50 eV.
The r²SCAN and hybrid runs together took 0.49 CPU core-hours.

S76, an ordered state, has 39 atoms in the cell that was calculated.
Relaxed:
P1; a 4.709, b 10.952, c 11.383, α 117.2, β 91.0, γ 95.0
Sn 0.665 0.117 0.110
Sn 0.470 0.523 0.211
Sn 0.403 0.503 0.817
Sn 0.103 0.866 0.834
Sn 0.050 0.813 0.424
Sn 0.828 0.235 0.561
B 0.905 0.291 0.876
B 0.318 0.380 0.380
B 0.568 0.620 0.534
B 0.018 0.730 0.098
B 0.229 0.972 0.261
B 0.686 0.054 0.709
O 0.470 0.512 0.404
O 0.106 0.836 0.230
O 0.820 0.190 0.743
F 0.062 0.599 0.283
F 0.198 0.346 0.882
F 0.097 0.394 0.462
F 0.741 0.404 0.918
F 0.505 0.290 0.389
F 0.234 0.052 0.004
F 0.891 0.238 0.967
F 0.206 0.318 0.245
F 0.709 0.925 0.935
F 0.855 0.670 0.533
F 0.073 0.778 0.001
F 0.408 0.733 0.576
F 0.175 0.615 0.062
F 0.966 0.439 0.719
F 0.559 0.571 0.629
F 0.729 0.685 0.086
F 0.430 0.309 0.646
F 0.474 0.967 0.184
F 0.456 0.051 0.783
F 0.039 0.050 0.234
F 0.892 0.971 0.728
F 0.595 0.736 0.342
F 0.321 0.042 0.394
F 0.606 0.990 0.574
Sn has 3 or 4 O/F at 2.10–2.59 Å (uncounted ones from 2.65); B has 4 O/F at 1.39–1.46 Å.
By those neighbours, the Sn polyhedra share corners with one another and form chains; the B polyhedra share corners with one another and form isolated groups. All the bonds between cations and anions together form chains.
Volume 13.31 Å³/atom. Energy +12.7 meV/atom above DFT's lowest, where the learned potential had +8.1 above its own lowest of these.
On the final k-mesh, 5×3×3, the largest force is 0.019 eV/Å.
The gap is 4.69 eV, and the smallest direct one 4.80 eV.
The valence top lies at k = (0.000, -0.333, 0.333) in the calculated cell's axes, and is 39% F p, 36% Sn s, 12% Sn p and 10% O p. Its inverse masses along x, y and z are 0.14, 0.09 and 0.29 per electron mass.
The conduction bottom lies at k = (-0.400, -0.333, 0.333) in the calculated cell's axes, and is 71% Sn p, 15% F p and 7% F s. Its inverse masses along x, y and z are 0.93, 0.13 and 0.57 per electron mass.
The relaxation and the bands in r²SCAN+rVV10 took 5581 s on 60 CPU cores (Intel(R) Xeon(R) Processor).
In our DFT code, on that code's own k-mesh, r²SCAN without rVV10 gives a gap of 4.65 eV and the hybrid with 36.0% exact exchange 7.16 eV. That share is 1/ε∞, with ε∞ = 2.78 from r²SCAN's linear response for S1, since this one's own ε∞ wasn't calculated. Adding the shift gives 7.20 eV.

S8, an ordered state of polymorph S4, has 26 atoms in the cell that was calculated.
Its relaxation, from the learned potential's structure, with the volume in Å³/atom, the pressure in GPa, the largest force in eV/Å and the energy in meV/atom above the last step's:
13.194 +0.85 0.336 +4.36
12.932 +1.25 0.339 +3.44
12.641 +0.68 0.191 +1.80
12.518 -0.09 0.172 +2.06
12.593 -0.22 0.097 +1.16
12.505 -0.15 0.134 +0.97
12.469 +0.12 0.111 +0.79
12.478 +0.39 0.149 +0.40
12.690 +0.04 0.129 +0.38
12.641 -0.17 0.108 +0.24
12.611 -0.06 0.237 +0.48
12.598 -0.01 0.109 +0.25
12.562 +0.14 0.074 +0.07
12.586 +0.01 0.029 0.00
Relaxed:
P1; a 4.536, b 6.687, c 11.499, α 87.4, β 84.6, γ 70.5
Sn 0.737 0.592 0.625
Sn 0.099 0.926 0.810
Sn 0.732 0.090 0.123
Sn 0.038 0.418 0.310
B 0.544 0.109 0.587
B 0.439 0.395 0.924
B 0.537 0.609 0.088
B 0.442 0.893 0.424
O 0.560 0.914 0.535
O 0.555 0.414 0.035
F 0.667 0.383 0.829
F 0.309 0.165 0.684
F 0.631 0.795 0.772
F 0.223 0.688 0.675
F 0.376 0.201 0.930
F 0.481 0.281 0.509
F 0.832 0.083 0.634
F 0.165 0.564 0.903
F 0.666 0.886 0.329
F 0.308 0.664 0.184
F 0.656 0.291 0.270
F 0.231 0.183 0.176
F 0.388 0.697 0.430
F 0.480 0.780 0.010
F 0.832 0.580 0.134
F 0.162 0.059 0.405
Sn has 3 to 5 O/F at 2.14–2.54 Å (uncounted ones from 2.61); B has 4 O/F at 1.39–1.45 Å.
By those neighbours, the Sn polyhedra share corners and edges with one another and form isolated groups and chains; the B polyhedra share corners with one another and form isolated groups. All the bonds between cations and anions together form sheets.

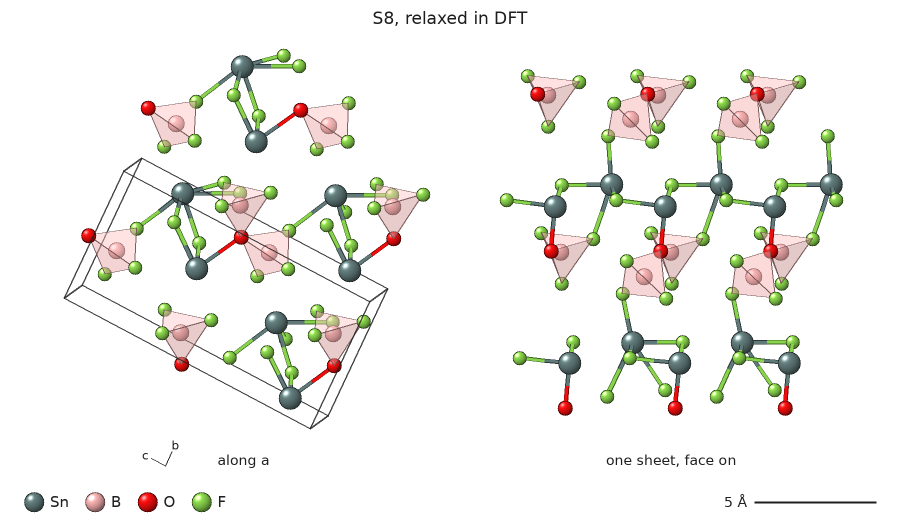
S8, relaxed in DFT, seen along a (left) and as one sheet, face on (right), with its conventional cell outlined. Polyhedra are drawn round B.

Volume 12.59 Å³/atom. Energy +0.1 meV/atom above DFT's lowest, where the learned potential had +2.6 above its own lowest of these.
On the final k-mesh, 6×4×2, the largest force is 0.032 eV/Å.
The gap is 4.71 eV, and the smallest direct one 4.80 eV.
The valence top lies at Γ, and is 42% F p, 38% Sn s, 10% Sn p and 8% O p. Its inverse masses along x, y and z are 0.23, 0.45 and 1.09 per electron mass.
The conduction bottom lies at k = (0.333, 0.000, 0.500) in the calculated cell's axes, and is 72% Sn p, 11% F p, 8% F s and 4% Sn s. Its inverse masses along x, y and z are 0.66, 0.44 and 1.18 per electron mass.
The relaxation and the bands in r²SCAN+rVV10 took 18 CPU core-hours.
In our DFT code, on that code's own k-mesh, r²SCAN without rVV10 gives a gap of 4.81 eV and the hybrid with 35.6% exact exchange 7.25 eV. That share is 1/ε∞, with ε∞ = 2.81 from r²SCAN's linear response for this state. Adding the shift gives 7.15 eV.
The r²SCAN and hybrid runs together took 0.47 CPU core-hours.
The bands nearest the valence top, in eV from it:
Γ: -2.45 -2.37 -2.05 -1.42 -1.39 -1.09 -0.80 0.00 4.91 5.21 5.74 6.29 6.44 6.71 6.83 6.92
X: -2.41 -2.38 -1.72 -1.70 -1.38 -1.35 -0.31 -0.27 5.04 5.13 5.97 5.99 6.51 6.65 6.78 7.04
Y: -2.43 -2.39 -1.44 -1.42 -1.18 -1.18 -0.28 -0.27 4.94 5.00 5.81 5.82 6.43 6.50 6.81 6.93
Z: -2.47 -2.47 -1.43 -1.31 -0.85 -0.69 -0.29 -0.25 4.91 5.11 5.22 5.42 5.83 6.09 6.38 6.47
R: -2.50 -2.43 -1.36 -1.32 -0.88 -0.84 -0.23 -0.10 4.88 4.92 5.39 5.58 5.71 6.18 6.25 6.75
T: -2.48 -2.46 -1.36 -1.33 -0.87 -0.81 -0.23 -0.14 4.89 5.08 5.29 5.34 6.03 6.18 6.40 6.45
U: -2.45 -2.42 -1.39 -1.36 -0.80 -0.75 -0.29 -0.21 4.78 4.96 5.46 5.53 5.93 6.04 6.33 6.35
V: -2.46 -2.34 -1.42 -1.40 -1.25 -1.09 -0.62 0.00 4.80 5.37 5.55 5.80 6.40 6.52 6.82 6.99
0.2 of the way from Γ to X: -2.44 -2.38 -2.03 -1.42 -1.39 -1.15 -0.74 -0.01 4.92 5.21 5.75 6.27 6.45 6.70 6.82 6.93
0.4 of the way from Γ to X: -2.43 -2.38 -1.98 -1.43 -1.40 -1.24 -0.63 -0.05 4.94 5.19 5.79 6.21 6.48 6.68 6.80 6.97
0.6 of the way from Γ to X: -2.42 -2.38 -1.91 -1.49 -1.40 -1.31 -0.51 -0.11 4.98 5.17 5.84 6.14 6.50 6.67 6.79 7.01
0.8 of the way from Γ to X: -2.41 -2.38 -1.81 -1.59 -1.39 -1.34 -0.40 -0.19 5.02 5.14 5.90 6.06 6.51 6.65 6.78 7.04
0.2 of the way from Y to Γ: -2.44 -2.38 -1.49 -1.40 -1.27 -1.12 -0.40 -0.18 4.94 5.01 5.78 5.91 6.41 6.54 6.81 6.92
0.4 of the way from Y to Γ: -2.44 -2.38 -1.60 -1.40 -1.34 -1.10 -0.53 -0.10 4.93 5.05 5.77 6.05 6.39 6.60 6.81 6.90
0.6 of the way from Y to Γ: -2.44 -2.38 -1.79 -1.40 -1.38 -1.09 -0.66 -0.05 4.92 5.11 5.77 6.19 6.40 6.65 6.83 6.87
0.8 of the way from Y to Γ: -2.45 -2.37 -1.97 -1.42 -1.39 -1.09 -0.76 -0.01 4.91 5.18 5.75 6.27 6.43 6.69 6.83 6.89
0.2 of the way from Γ to Z: -2.45 -2.39 -1.93 -1.41 -1.38 -1.04 -0.77 -0.03 4.92 5.21 5.75 6.18 6.39 6.46 6.75 6.96
0.4 of the way from Γ to Z: -2.46 -2.43 -1.66 -1.37 -1.30 -0.95 -0.65 -0.10 4.96 5.16 5.69 5.91 6.06 6.43 6.60 6.88
0.6 of the way from Γ to Z: -2.47 -2.46 -1.50 -1.34 -1.05 -0.89 -0.47 -0.18 4.97 5.06 5.47 5.67 6.02 6.29 6.44 6.64
0.8 of the way from Γ to Z: -2.47 -2.47 -1.45 -1.32 -0.87 -0.78 -0.32 -0.25 4.92 5.07 5.29 5.52 5.96 6.07 6.39 6.51
0.2 of the way from R to Γ: -2.50 -2.43 -1.37 -1.35 -0.92 -0.87 -0.27 -0.12 4.74 5.15 5.44 5.52 5.84 6.19 6.28 6.78
0.4 of the way from R to Γ: -2.49 -2.43 -1.46 -1.37 -1.06 -0.96 -0.39 -0.12 4.74 5.37 5.46 5.65 6.02 6.20 6.43 6.88
0.6 of the way from R to Γ: -2.47 -2.43 -1.65 -1.38 -1.27 -1.05 -0.55 -0.08 4.83 5.29 5.76 5.81 6.11 6.39 6.61 7.02
0.8 of the way from R to Γ: -2.45 -2.40 -1.92 -1.40 -1.37 -1.10 -0.71 -0.03 4.89 5.23 5.77 6.12 6.42 6.49 6.76 6.95
0.2 of the way from Γ to T: -2.46 -2.40 -1.93 -1.40 -1.37 -1.04 -0.78 -0.02 4.90 5.22 5.77 6.16 6.39 6.44 6.75 6.99
0.4 of the way from Γ to T: -2.47 -2.43 -1.69 -1.36 -1.28 -0.93 -0.68 -0.06 4.87 5.26 5.72 5.86 6.10 6.39 6.60 6.96
0.6 of the way from Γ to T: -2.49 -2.45 -1.50 -1.34 -1.08 -0.86 -0.49 -0.10 4.83 5.27 5.45 5.61 6.08 6.34 6.44 6.69
0.8 of the way from Γ to T: -2.48 -2.46 -1.40 -1.32 -0.92 -0.83 -0.31 -0.12 4.83 5.21 5.28 5.44 6.04 6.26 6.37 6.51
0.2 of the way from U to Γ: -2.45 -2.43 -1.41 -1.36 -0.86 -0.79 -0.37 -0.17 4.72 5.09 5.45 5.59 6.01 6.13 6.29 6.43
0.4 of the way from U to Γ: -2.46 -2.44 -1.47 -1.37 -1.05 -0.88 -0.52 -0.12 4.74 5.20 5.58 5.68 6.14 6.23 6.37 6.64
0.6 of the way from U to Γ: -2.46 -2.43 -1.62 -1.39 -1.29 -0.99 -0.66 -0.06 4.82 5.24 5.74 5.89 6.18 6.38 6.58 6.90
0.8 of the way from U to Γ: -2.46 -2.40 -1.91 -1.41 -1.38 -1.07 -0.76 -0.02 4.89 5.22 5.76 6.15 6.43 6.49 6.76 6.90
0.2 of the way from Γ to V: -2.43 -2.38 -1.96 -1.42 -1.39 -1.16 -0.67 -0.05 4.95 5.17 5.74 6.24 6.45 6.68 6.82 6.94
0.4 of the way from Γ to V: -2.42 -2.38 -1.75 -1.41 -1.37 -1.24 -0.43 -0.17 5.01 5.09 5.71 6.12 6.45 6.62 6.81 7.00
0.6 of the way from Γ to V: -2.44 -2.36 -1.54 -1.41 -1.31 -1.26 -0.35 -0.21 4.92 5.20 5.64 5.96 6.43 6.57 6.81 7.01
0.8 of the way from Γ to V: -2.45 -2.34 -1.44 -1.41 -1.25 -1.18 -0.53 -0.06 4.83 5.32 5.57 5.84 6.41 6.53 6.82 7.00
The density of states per eV and atom, smeared by 0.1 eV, against the energy in eV from the valence top. An orbital's share counts only what lies in the atoms' spheres. Energies with no states are left out. Columns: total, B s, B p, O p, F p, Sn s, Sn p.
-8.0: 0.40 0.05 0.01 0.01 0.22 0.01 0.00
-7.8: 0.31 0.04 0.01 0.01 0.17 0.01 0.00
-7.6: 0.22 0.01 0.02 0.02 0.10 0.02 0.00
-7.4: 0.42 0.01 0.03 0.04 0.19 0.04 0.00
-7.2: 0.23 0.00 0.02 0.02 0.10 0.02 0.00
-7.0: 0.44 0.00 0.05 0.04 0.23 0.02 0.00
-6.8: 0.72 0.01 0.09 0.06 0.40 0.02 0.01
-6.6: 0.60 0.00 0.08 0.04 0.35 0.01 0.01
-6.4: 0.46 0.00 0.06 0.02 0.29 0.01 0.00
-6.2: 0.54 0.00 0.06 0.01 0.34 0.02 0.00
-6.0: 0.68 0.00 0.07 0.02 0.44 0.02 0.01
-5.8: 0.58 0.00 0.06 0.01 0.37 0.02 0.01
-5.6: 0.29 0.00 0.02 0.01 0.18 0.01 0.01
-5.4: 0.19 0.00 0.01 0.00 0.12 0.01 0.01
-5.2: 0.27 0.00 0.01 0.01 0.17 0.01 0.01
-5.0: 0.59 0.00 0.01 0.02 0.38 0.01 0.01
-4.8: 0.51 0.00 0.01 0.01 0.34 0.00 0.01
-4.6: 0.59 0.00 0.01 0.01 0.41 0.00 0.01
-4.4: 0.66 0.00 0.01 0.01 0.47 0.00 0.01
-4.2: 0.89 0.00 0.01 0.02 0.63 0.01 0.02
-4.0: 1.05 0.00 0.01 0.03 0.77 0.00 0.01
-3.8: 0.85 0.00 0.01 0.02 0.64 0.00 0.01
-3.6: 0.81 0.00 0.01 0.02 0.62 0.00 0.01
-3.4: 0.90 0.00 0.00 0.02 0.70 0.00 0.01
-3.2: 1.05 0.00 0.01 0.04 0.82 0.00 0.01
-3.0: 1.37 0.00 0.01 0.06 1.08 0.00 0.01
-2.8: 1.49 0.00 0.01 0.09 1.15 0.01 0.01
-2.6: 1.26 0.00 0.01 0.09 0.97 0.01 0.01
-2.4: 0.75 0.00 0.00 0.04 0.60 0.00 0.00
-2.2: 0.05 0.00 0.00 0.00 0.04 0.00 0.00
-2.0: 0.01 0.00 0.00 0.00 0.00 0.00 0.00
-1.8: 0.04 0.00 0.00 0.01 0.01 0.01 0.00
-1.6: 0.15 0.00 0.00 0.06 0.04 0.01 0.00
-1.4: 0.57 0.00 0.00 0.27 0.15 0.02 0.01
-1.2: 0.27 0.00 0.00 0.09 0.08 0.03 0.01
-1.0: 0.27 0.00 0.00 0.02 0.09 0.06 0.01
-0.8: 0.24 0.00 0.00 0.01 0.08 0.05 0.02
-0.6: 0.10 0.00 0.00 0.01 0.03 0.02 0.01
-0.4: 0.20 0.00 0.00 0.02 0.05 0.05 0.01
-0.2: 0.33 0.00 0.00 0.02 0.08 0.09 0.02
0.0: 0.13 0.00 0.00 0.01 0.03 0.04 0.01
4.6: 0.02 0.00 0.00 0.00 0.00 0.00 0.01
4.8: 0.21 0.00 0.00 0.00 0.02 0.01 0.08
5.0: 0.25 0.00 0.00 0.00 0.02 0.01 0.10
5.2: 0.28 0.00 0.00 0.00 0.03 0.01 0.11
5.4: 0.22 0.00 0.00 0.00 0.02 0.01 0.09
5.6: 0.22 0.00 0.00 0.00 0.02 0.00 0.09
5.8: 0.28 0.00 0.00 0.00 0.02 0.00 0.12
6.0: 0.31 0.00 0.00 0.00 0.03 0.00 0.14
6.2: 0.36 0.00 0.00 0.00 0.04 0.00 0.17
6.4: 0.34 0.00 0.00 0.00 0.04 0.00 0.16
6.6: 0.26 0.00 0.00 0.00 0.03 0.00 0.13
6.8: 0.18 0.00 0.00 0.00 0.02 0.00 0.09
7.0: 0.21 0.00 0.00 0.00 0.02 0.00 0.10
7.2: 0.29 0.00 0.00 0.01 0.04 0.01 0.14
7.4: 0.32 0.00 0.00 0.01 0.04 0.01 0.15
7.6: 0.12 0.00 0.00 0.00 0.01 0.01 0.05
7.8: 0.12 0.00 0.00 0.00 0.01 0.00 0.06
8.0: 0.17 0.00 0.00 0.00 0.02 0.01 0.08
8.2: 0.23 0.00 0.00 0.00 0.03 0.01 0.11
8.4: 0.17 0.00 0.00 0.00 0.02 0.01 0.09
8.6: 0.05 0.00 0.00 0.00 0.01 0.00 0.02
9.8: 0.01 0.00 0.00 0.00 0.00 0.00 0.00
10.2: 0.02 0.00 0.00 0.00 0.00 0.00 0.00
10.4: 0.05 0.00 0.00 0.00 0.00 0.00 0.00
10.6: 0.06 0.00 0.00 0.00 0.00 0.00 0.00
10.8: 0.12 0.00 0.00 0.00 0.01 0.00 0.01
11.0: 0.25 0.00 0.01 0.00 0.02 0.00 0.02
11.2: 0.20 0.00 0.01 0.00 0.02 0.00 0.01
11.4: 0.24 0.00 0.01 0.00 0.02 0.00 0.01
11.6: 0.36 0.00 0.03 0.00 0.03 0.00 0.02
11.8: 0.43 0.00 0.03 0.01 0.04 0.00 0.02
12.0: 0.41 0.01 0.04 0.00 0.04 0.00 0.02
12.2: 0.36 0.01 0.04 0.00 0.03 0.00 0.02
12.4: 0.43 0.01 0.05 0.01 0.04 0.00 0.02
12.6: 0.44 0.01 0.06 0.01 0.04 0.00 0.02
12.8: 0.52 0.01 0.07 0.01 0.06 0.00 0.02
13.0: 0.51 0.01 0.07 0.01 0.06 0.00 0.02
13.2: 0.50 0.01 0.06 0.01 0.05 0.00 0.02
13.4: 0.49 0.01 0.06 0.01 0.05 0.00 0.02
13.6: 0.47 0.01 0.05 0.01 0.05 0.00 0.02
13.8: 0.41 0.01 0.05 0.01 0.05 0.00 0.01
14.0: 0.46 0.01 0.05 0.01 0.05 0.00 0.02

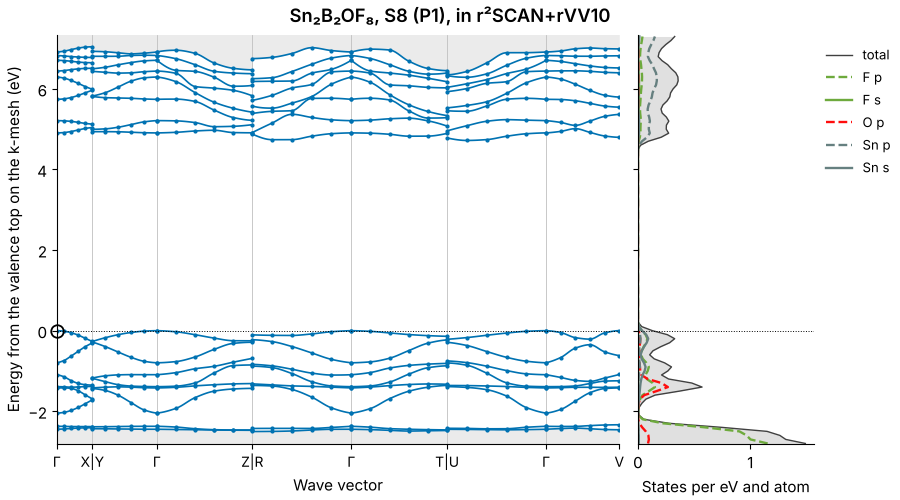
Bands and density of states of S8, in its cell of 26 atoms. The gap is 4.71 eV and indirect. The valence top lies at Γ with most weight on F p, and the conduction bottom at k = (0.33, 0.00, 0.50) in the calculated cell's axes with most on Sn p. Dots are calculated levels and lines join them in order of energy; only 16 bands round the valence top were kept, and any others lie in the grey areas. A ring marks the valence top.

S9, an ordered state, has 52 atoms in the cell that was calculated.
Its relaxation, from the learned potential's structure, with the volume in Å³/atom, the pressure in GPa, the largest force in eV/Å and the energy in meV/atom above the last step's:
13.618 +0.84 0.350 +2.73
13.347 +1.26 0.354 +2.00
13.161 +0.36 0.125 +0.41
13.026 -0.10 0.098 +0.36
13.005 -0.07 0.049 +0.08
13.047 -0.04 0.042 +0.04
13.052 -0.09 0.026 +0.02
13.000 -0.02 0.029 0.00
Relaxed:
P1; a 4.628, b 6.753, c 22.365, α 89.8, β 84.2, γ 76.5
Sn 0.475 0.785 0.084
Sn 0.102 0.349 0.120
Sn 0.013 0.331 0.333
Sn 0.643 0.892 0.366
Sn 0.585 0.887 0.569
Sn 0.192 0.463 0.618
Sn 0.940 0.233 0.836
Sn 0.565 0.800 0.875
B 0.703 0.077 0.231
B 0.588 0.722 0.243
B 0.256 0.616 0.476
B 0.134 0.270 0.492
B 0.622 0.977 0.738
B 0.523 0.621 0.750
B 0.165 0.529 0.984
B 0.050 0.175 0.996
O 0.125 0.356 0.019
O 0.665 0.903 0.265
O 0.216 0.450 0.513
O 0.586 0.806 0.774
F 0.761 0.035 0.169
F 0.073 0.667 0.107
F 0.636 0.473 0.109
F 0.913 0.091 0.047
F 0.845 0.573 0.221
F 0.394 0.768 0.198
F 0.457 0.244 0.241
F 0.421 0.592 0.002
F 0.306 0.570 0.415
F 0.614 0.210 0.355
F 0.176 0.018 0.356
F 0.449 0.639 0.293
F 0.388 0.119 0.468
F 0.936 0.312 0.447
F 0.922 0.698 0.994
F 0.957 0.141 0.250
F 0.682 0.921 0.676
F 0.174 0.771 0.598
F 0.734 0.582 0.600
F 0.999 0.187 0.542
F 0.782 0.490 0.721
F 0.301 0.663 0.711
F 0.374 0.143 0.745
F 0.514 0.683 0.492
F 0.223 0.485 0.922
F 0.537 0.117 0.860
F 0.099 0.920 0.861
F 0.424 0.520 0.801
F 0.308 0.027 0.974
F 0.855 0.219 0.951
F 0.013 0.789 0.485
F 0.873 0.047 0.754
Sn has 3 to 5 O/F at 2.12–2.57 Å (uncounted ones from 2.63); B has 4 O/F at 1.39–1.46 Å.
By those neighbours, the Sn polyhedra share corners with one another and form chains; the B polyhedra share corners with one another and form isolated groups. All the bonds between cations and anions together form sheets.

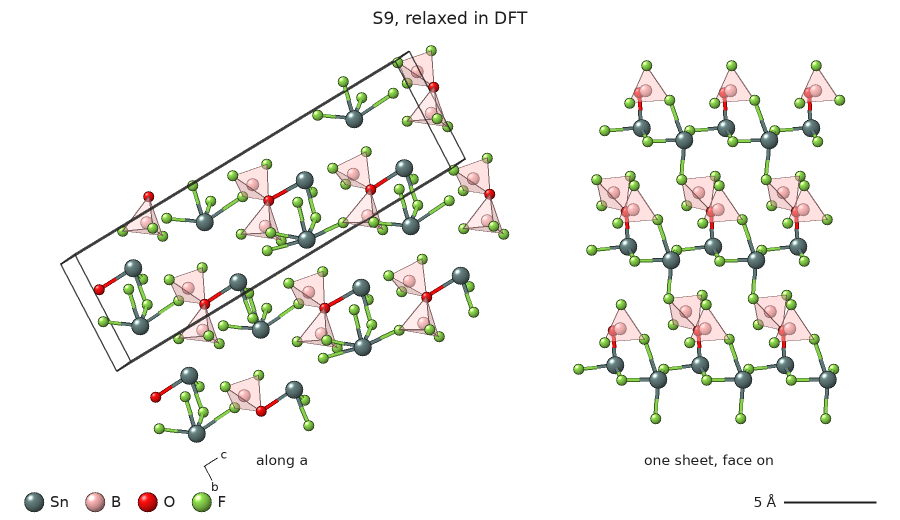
S9, relaxed in DFT, seen along a (left) and as one sheet, face on (right), with its conventional cell outlined. Polyhedra are drawn round B.

Volume 13.00 Å³/atom. Energy +4.2 meV/atom above DFT's lowest, where the learned potential had +3.1 above its own lowest of these.
On the final k-mesh, 5×4×1, the largest force is 0.032 eV/Å.
The gap is 4.55 eV, and the smallest direct one 4.69 eV.
The valence top lies at k = (0.000, 0.000, 0.000) in the calculated cell's axes, and is 40% F p, 40% Sn s, 11% Sn p and 7% O p. Its inverse masses along x, y and z are 0.20, 1.23 and 0.01 per electron mass.
The conduction bottom lies at k = (-0.400, 0.250, 0.000) in the calculated cell's axes, and is 72% Sn p, 12% F p, 8% F s and 3% Sn s. Its inverse masses along x, y and z are 0.69, 1.21 and 0.03 per electron mass.
The relaxation and the bands in r²SCAN+rVV10 took 1418 s on 60 CPU cores (AMD EPYC).
In our DFT code, on that code's own k-mesh, r²SCAN without rVV10 gives a gap of 4.64 eV and the hybrid with 36.0% exact exchange 7.11 eV. That share is 1/ε∞, with ε∞ = 2.78 from r²SCAN's linear response for S1, since this one's own ε∞ wasn't calculated. Adding the shift gives 7.03 eV.
The density of states per eV and atom, smeared by 0.1 eV, against the energy in eV from the valence top. An orbital's share counts only what lies in the atoms' spheres. Energies with no states are left out. Columns: total, B s, B p, O p, F p, Sn s, Sn p.
-8.0: 0.44 0.05 0.02 0.02 0.24 0.02 0.00
-7.8: 0.25 0.02 0.01 0.01 0.13 0.01 0.00
-7.6: 0.34 0.01 0.02 0.03 0.15 0.03 0.00
-7.4: 0.33 0.01 0.02 0.03 0.15 0.03 0.00
-7.2: 0.20 0.00 0.02 0.02 0.10 0.01 0.00
-7.0: 0.57 0.01 0.07 0.05 0.31 0.02 0.01
-6.8: 0.67 0.01 0.09 0.05 0.38 0.01 0.01
-6.6: 0.62 0.00 0.08 0.03 0.37 0.01 0.01
-6.4: 0.44 0.00 0.05 0.02 0.27 0.01 0.00
-6.2: 0.64 0.00 0.07 0.02 0.40 0.02 0.01
-6.0: 0.64 0.00 0.07 0.02 0.42 0.01 0.01
-5.8: 0.39 0.00 0.04 0.01 0.25 0.01 0.00
-5.6: 0.24 0.00 0.01 0.01 0.15 0.01 0.00
-5.4: 0.20 0.00 0.01 0.01 0.11 0.01 0.00
-5.2: 0.33 0.00 0.01 0.01 0.21 0.01 0.01
-5.0: 0.60 0.00 0.01 0.02 0.39 0.01 0.01
-4.8: 0.58 0.00 0.01 0.01 0.39 0.00 0.01
-4.6: 0.66 0.00 0.01 0.01 0.46 0.00 0.01
-4.4: 0.76 0.00 0.01 0.02 0.54 0.00 0.01
-4.2: 0.93 0.00 0.01 0.03 0.67 0.01 0.02
-4.0: 1.04 0.00 0.01 0.03 0.77 0.00 0.01
-3.8: 0.84 0.00 0.00 0.02 0.64 0.00 0.01
-3.6: 0.79 0.00 0.00 0.02 0.61 0.00 0.01
-3.4: 0.94 0.00 0.00 0.02 0.73 0.00 0.01
-3.2: 1.15 0.00 0.01 0.04 0.90 0.00 0.00
-3.0: 1.47 0.00 0.01 0.07 1.15 0.00 0.01
-2.8: 1.35 0.00 0.01 0.09 1.03 0.01 0.01
-2.6: 1.12 0.00 0.01 0.08 0.86 0.01 0.01
-2.4: 0.52 0.00 0.00 0.03 0.41 0.00 0.00
-2.2: 0.03 0.00 0.00 0.00 0.03 0.00 0.00
-2.0: 0.01 0.00 0.00 0.00 0.00 0.00 0.00
-1.8: 0.04 0.00 0.00 0.01 0.01 0.01 0.00
-1.6: 0.23 0.00 0.00 0.10 0.06 0.01 0.00
-1.4: 0.55 0.00 0.00 0.25 0.15 0.02 0.01
-1.2: 0.27 0.00 0.00 0.07 0.08 0.04 0.01
-1.0: 0.27 0.00 0.00 0.02 0.09 0.06 0.01
-0.8: 0.19 0.00 0.00 0.01 0.06 0.04 0.01
-0.6: 0.16 0.00 0.00 0.01 0.04 0.04 0.01
-0.4: 0.29 0.00 0.00 0.02 0.07 0.08 0.02
-0.2: 0.25 0.00 0.00 0.01 0.06 0.07 0.02
0.0: 0.06 0.00 0.00 0.00 0.02 0.02 0.00
4.4: 0.01 0.00 0.00 0.00 0.00 0.00 0.00
4.6: 0.09 0.00 0.00 0.00 0.01 0.00 0.04
4.8: 0.24 0.00 0.00 0.00 0.02 0.01 0.09
5.0: 0.30 0.00 0.00 0.00 0.03 0.01 0.11
5.2: 0.23 0.00 0.00 0.00 0.02 0.01 0.09
5.4: 0.21 0.00 0.00 0.00 0.02 0.00 0.08
5.6: 0.27 0.00 0.00 0.00 0.02 0.00 0.11
5.8: 0.29 0.00 0.00 0.00 0.03 0.00 0.13
6.0: 0.35 0.00 0.00 0.00 0.03 0.00 0.16
6.2: 0.33 0.00 0.00 0.00 0.03 0.00 0.15
6.4: 0.32 0.00 0.00 0.00 0.03 0.00 0.15
6.6: 0.26 0.00 0.00 0.00 0.02 0.00 0.13
6.8: 0.19 0.00 0.00 0.00 0.02 0.00 0.09
7.0: 0.18 0.00 0.00 0.00 0.02 0.00 0.08
7.2: 0.22 0.00 0.00 0.00 0.03 0.01 0.10
7.4: 0.25 0.00 0.00 0.01 0.03 0.01 0.11
7.6: 0.20 0.00 0.00 0.00 0.03 0.01 0.09
7.8: 0.13 0.00 0.00 0.00 0.02 0.01 0.06
8.0: 0.16 0.00 0.00 0.00 0.02 0.01 0.07
8.2: 0.17 0.00 0.00 0.00 0.02 0.01 0.08
8.4: 0.17 0.00 0.00 0.00 0.02 0.01 0.08
8.6: 0.06 0.00 0.00 0.00 0.01 0.00 0.03
9.4: 0.01 0.00 0.00 0.00 0.00 0.00 0.00
9.8: 0.01 0.00 0.00 0.00 0.00 0.00 0.00
10.0: 0.06 0.00 0.00 0.00 0.00 0.00 0.01
10.2: 0.11 0.00 0.00 0.00 0.01 0.00 0.01
10.4: 0.08 0.00 0.00 0.00 0.01 0.00 0.01
10.6: 0.10 0.00 0.00 0.00 0.01 0.00 0.01
10.8: 0.22 0.00 0.00 0.00 0.02 0.00 0.02
11.0: 0.23 0.00 0.01 0.00 0.02 0.00 0.02
11.2: 0.22 0.00 0.01 0.00 0.02 0.00 0.02
11.4: 0.31 0.00 0.02 0.00 0.02 0.00 0.02
11.6: 0.35 0.00 0.02 0.00 0.03 0.00 0.02
11.8: 0.37 0.00 0.03 0.00 0.03 0.00 0.02
12.0: 0.39 0.00 0.04 0.00 0.03 0.00 0.02
12.2: 0.40 0.00 0.04 0.01 0.04 0.00 0.02
12.4: 0.45 0.01 0.05 0.01 0.04 0.00 0.02
12.6: 0.46 0.01 0.06 0.01 0.05 0.00 0.02
12.8: 0.47 0.01 0.06 0.00 0.05 0.00 0.02
13.0: 0.42 0.01 0.06 0.00 0.04 0.00 0.02
13.2: 0.38 0.01 0.04 0.00 0.04 0.00 0.02
13.4: 0.36 0.01 0.04 0.00 0.04 0.00 0.02
13.6: 0.29 0.00 0.03 0.00 0.03 0.00 0.01

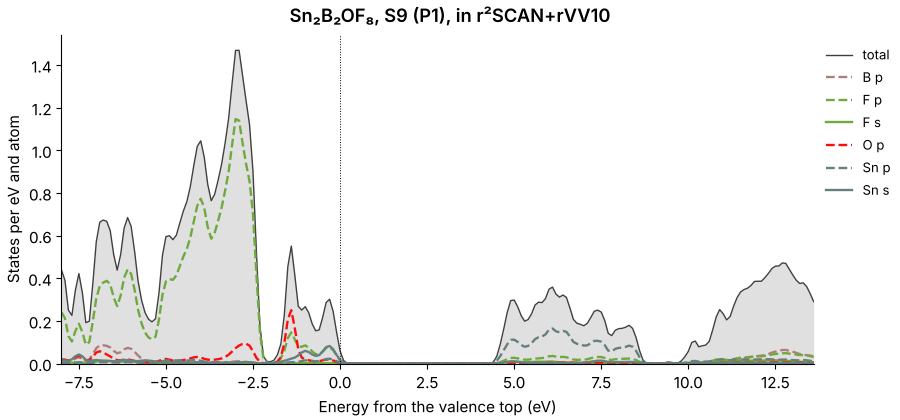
Density of states of S9, smeared by 0.1 eV. The gap on the k-mesh is 4.55 eV. The valence top has most weight on F p, and the conduction bottom on Sn p. No bands along a path were calculated for this cell of 52 atoms.

S93, an ordered state, has 26 atoms in the cell that was calculated.
Relaxed:
P1; a 4.639, b 7.133, c 11.510, α 86.6, β 79.5, γ 71.0
Sn 0.752 0.321 0.379
Sn 0.037 0.598 0.594
Sn 0.893 0.884 0.094
Sn 0.332 0.161 0.879
B 0.044 0.087 0.612
B 0.390 0.395 0.112
B 0.505 0.530 0.904
B 0.294 0.952 0.404
O 0.406 0.390 0.985
O 0.056 0.092 0.485
F 0.277 0.925 0.644
F 0.758 0.083 0.672
F 0.297 0.755 0.430
F 0.590 0.961 0.404
F 0.476 0.482 0.790
F 0.809 0.521 0.904
F 0.461 0.557 0.144
F 0.612 0.215 0.147
F 0.215 0.040 0.056
F 0.777 0.004 0.929
F 0.514 0.443 0.555
F 0.040 0.478 0.429
F 0.099 0.401 0.172
F 0.087 0.267 0.647
F 0.217 0.000 0.290
F 0.310 0.728 0.930
Sn has 3 or 4 O/F at 2.11–2.46 Å; B has 4 O/F at 1.39–1.45 Å.
By those neighbours, the Sn polyhedra share corners with one another and form chains; the B polyhedra share corners with one another and form isolated groups. All the bonds between cations and anions together form sheets.
Volume 13.62 Å³/atom. Energy +13.4 meV/atom above DFT's lowest, where the learned potential had +8.7 above its own lowest of these.
On the final k-mesh, 5×4×2, the largest force is 0.024 eV/Å.
The gap is 5.01 eV, and the smallest direct one 5.08 eV.
The valence top lies at Γ, and is 44% F p, 36% Sn s, 12% Sn p and 5% O p. Its inverse masses along x, y and z are 0.19, 0.10 and 0.37 per electron mass.
The conduction bottom lies at Y, and is 69% Sn p, 14% F p and 9% F s. Its inverse masses along x, y and z are 0.70, 0.97 and 0.89 per electron mass.
The relaxation and the bands in r²SCAN+rVV10 took 512 s on 60 CPU cores (Intel(R) Xeon(R) Processor).
In our DFT code, on that code's own k-mesh, r²SCAN without rVV10 gives a gap of 5.12 eV and the hybrid with 36.0% exact exchange 7.67 eV. That share is 1/ε∞, with ε∞ = 2.78 from r²SCAN's linear response for S1, since this one's own ε∞ wasn't calculated. Adding the shift gives 7.55 eV.
